# The electronic structure of K4TaNbVSbO12, state by state

The nominal charges in K4TaNbVSbO12 are K +1, Ta +5, Nb +5, V +5, Sb +5 and O -2. A search with a learned interatomic potential found its low states, of which a few were chosen to stand for the rest. The states were relaxed in DFT (VASP 6.6.1, r²SCAN+rVV10, PAW, a cutoff of 600 eV, no spin-orbit coupling and no U), keeping their symmetry. They were picked by the potential's energies, as the lowest states of the close polymorphs and of some unlike ones, with samples of the orderings, so some low states are left out. The relaxations used a coarser k-mesh than the final energies and bands. A structure is given by its space group, its conventional cell in Å and degrees, and one atom of each site, with its Wyckoff position and fractional coordinates. Wave vectors and meshes refer to the primitive cell that was calculated, which isn't always the one printed. An atom's neighbours are those within 1.2 times the distance of its nearest, with each distance scaled by the two atoms' covalent radii, and any within the sum of those radii.

F1-SQS, a special quasirandom structure of polymorph S14, has 40 atoms in the cell that was calculated.
Its relaxation, from the learned potential's structure, with the volume in Å³/atom, the pressure in GPa, the largest force in eV/Å and the energy in meV/atom above the last step's:
12.342 +1.22 0.548 +1.20
12.389 +0.13 0.115 +0.11
12.391 -0.03 0.046 +0.03
12.386 -0.04 0.034 0.00
Relaxed:
P1; a 7.856, b 7.880, c 9.737, α 66.2, β 66.3, γ 90.0
K 0.881 0.879 0.750
K 0.122 0.124 0.248
K 0.370 0.878 0.749
K 0.628 0.124 0.248
K 0.882 0.370 0.747
K 0.122 0.628 0.246
K 0.372 0.373 0.745
K 0.630 0.628 0.246
Ta 0.512 0.998 0.001
Ta 0.505 0.506 0.984
Nb 0.248 0.767 0.500
Nb 0.757 0.755 0.483
V 0.026 0.013 0.980
V 0.264 0.279 0.472
Sb 0.749 0.245 0.501
Sb 0.997 0.499 0.002
O 0.746 0.996 0.004
O 0.113 0.112 0.772
O 0.994 0.752 0.004
O 0.007 0.241 0.503
O 0.368 0.369 0.261
O 0.246 0.998 0.504
O 0.234 0.997 0.004
O 0.619 0.121 0.752
O 0.490 0.744 0.006
O 0.485 0.241 0.502
O 0.871 0.369 0.253
O 0.745 0.995 0.505
O 0.743 0.493 0.006
O 0.121 0.618 0.753
O 0.994 0.238 0.004
O 0.997 0.738 0.505
O 0.369 0.870 0.253
O 0.248 0.478 0.501
O 0.245 0.493 0.006
O 0.620 0.620 0.754
O 0.489 0.244 0.008
O 0.494 0.739 0.504
O 0.870 0.871 0.255
O 0.745 0.492 0.503
K has 12 O at 2.72–2.94 Å; Ta has 6 O at 1.84–2.22 Å; Nb has 6 O at 1.82–2.27 Å; V has 5 O at 1.67–2.11 Å (uncounted ones from 2.21); Sb has 6 O at 1.95–2.07 Å.
By those neighbours, the K polyhedra share corners and faces with one another and form a three-dimensional network; the Ta polyhedra share corners with one another and form chains; the Nb polyhedra share corners with one another and form chains; no two V share an anion; the Sb polyhedra share corners with one another and form isolated groups. All the bonds between cations and anions together form a three-dimensional network.

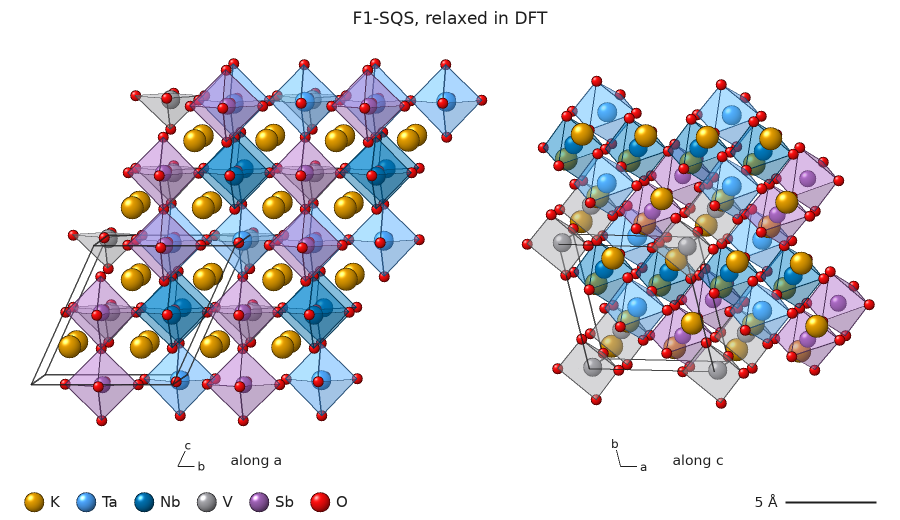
F1-SQS, relaxed in DFT, seen along a (left) and along c (right), with its conventional cell outlined. Polyhedra are drawn round Ta, Nb, V and Sb, and the bonds of K are left out.

Volume 12.39 Å³/atom. Energy +24.0 meV/atom above DFT's lowest, where the learned potential had +25.1 above its own lowest of these.
On the final k-mesh, 4×4×3, the largest force is 0.064 eV/Å.
The gap is 2.17 eV, and the smallest direct one 2.22 eV.
The valence top lies at k = (0.000, 0.000, 0.000) in the calculated cell's axes, and is 99% O p. Its inverse masses along x, y and z are 0.92, 0.97 and 0.01 per electron mass.
The conduction bottom lies at k = (0.500, 0.000, 0.333) in the calculated cell's axes, and is 65% V d, 20% O p and 6% Sb s. Its inverse masses along x, y and z are 0.04, 0.31 and 0.09 per electron mass.
The relaxation and the bands in r²SCAN+rVV10 took 5198 s on 16 CPU cores (AMD EPYC).
In our DFT code, on that code's own k-mesh, r²SCAN without rVV10 gives a gap of 2.18 eV and the hybrid with 21.1% exact exchange 3.91 eV. That share is 1/ε∞, with ε∞ = 4.75 from r²SCAN's linear response for S10, since this one's own ε∞ wasn't calculated. Adding the shift gives 3.90 eV.
The density of states per eV and atom, smeared by 0.1 eV, against the energy in eV from the valence top. An orbital's share counts only what lies in the atoms' spheres. Energies with no states are left out. Columns: total, O p, K s, K d, V d, Nb d, Ta d.
-8.0: 0.10 0.03 0.00 0.00 0.00 0.00 0.00
-7.8: 0.05 0.02 0.00 0.00 0.00 0.00 0.00
-7.6: 0.01 0.00 0.00 0.00 0.00 0.00 0.00
-6.4: 0.01 0.01 0.00 0.00 0.00 0.00 0.00
-6.2: 0.06 0.03 0.00 0.00 0.00 0.00 0.01
-6.0: 0.09 0.05 0.00 0.00 0.00 0.01 0.00
-5.8: 0.20 0.11 0.00 0.00 0.00 0.01 0.02
-5.6: 0.29 0.16 0.00 0.00 0.01 0.01 0.01
-5.4: 0.48 0.26 0.00 0.00 0.03 0.02 0.03
-5.2: 0.41 0.22 0.00 0.00 0.03 0.02 0.03
-5.0: 0.38 0.21 0.00 0.00 0.03 0.02 0.01
-4.8: 0.23 0.12 0.00 0.00 0.01 0.01 0.01
-4.6: 0.35 0.19 0.00 0.00 0.02 0.01 0.01
-4.4: 0.47 0.25 0.01 0.00 0.03 0.02 0.03
-4.2: 0.57 0.30 0.01 0.00 0.03 0.02 0.03
-4.0: 0.52 0.27 0.01 0.00 0.03 0.02 0.02
-3.8: 0.62 0.33 0.01 0.00 0.04 0.02 0.03
-3.6: 0.64 0.34 0.01 0.00 0.04 0.02 0.02
-3.4: 0.73 0.39 0.01 0.00 0.04 0.03 0.03
-3.2: 0.74 0.41 0.00 0.01 0.04 0.02 0.02
-3.0: 0.77 0.44 0.00 0.01 0.04 0.02 0.02
-2.8: 0.73 0.43 0.00 0.01 0.03 0.02 0.02
-2.6: 0.74 0.45 0.00 0.01 0.02 0.02 0.02
-2.4: 0.57 0.36 0.00 0.00 0.01 0.01 0.01
-2.2: 0.58 0.37 0.00 0.00 0.01 0.01 0.01
-2.0: 0.55 0.36 0.01 0.00 0.01 0.01 0.01
-1.8: 0.70 0.47 0.01 0.01 0.01 0.00 0.00
-1.6: 0.77 0.53 0.00 0.01 0.01 0.00 0.00
-1.4: 0.99 0.70 0.00 0.01 0.01 0.01 0.01
-1.2: 1.19 0.86 0.00 0.01 0.01 0.01 0.01
-1.0: 0.99 0.72 0.00 0.01 0.00 0.00 0.00
-0.8: 0.69 0.51 0.00 0.01 0.00 0.00 0.00
-0.6: 0.58 0.44 0.00 0.00 0.00 0.00 0.00
-0.4: 0.43 0.33 0.00 0.00 0.00 0.00 0.00
-0.2: 0.38 0.30 0.00 0.00 0.00 0.00 0.00
0.0: 0.08 0.06 0.00 0.00 0.00 0.00 0.00
2.0: 0.02 0.00 0.00 0.00 0.01 0.00 0.00
2.2: 0.26 0.04 0.00 0.00 0.16 0.01 0.00
2.4: 0.55 0.10 0.00 0.00 0.34 0.01 0.01
2.6: 0.36 0.06 0.00 0.00 0.23 0.01 0.01
2.8: 0.30 0.05 0.00 0.00 0.19 0.01 0.01
3.0: 0.07 0.01 0.00 0.00 0.03 0.00 0.00
3.2: 0.05 0.01 0.00 0.00 0.01 0.01 0.00
3.4: 0.15 0.03 0.00 0.00 0.03 0.04 0.01
3.6: 0.28 0.05 0.00 0.00 0.04 0.10 0.01
3.8: 0.36 0.06 0.00 0.00 0.05 0.11 0.04
4.0: 0.24 0.04 0.00 0.00 0.04 0.07 0.03
4.2: 0.30 0.05 0.00 0.00 0.07 0.07 0.04
4.4: 0.37 0.07 0.00 0.00 0.06 0.09 0.07
4.6: 0.30 0.06 0.00 0.00 0.05 0.06 0.06
4.8: 0.40 0.08 0.00 0.00 0.04 0.11 0.08
5.0: 0.41 0.08 0.00 0.00 0.05 0.09 0.10
5.2: 0.38 0.07 0.00 0.00 0.04 0.07 0.12
5.4: 0.34 0.07 0.00 0.00 0.04 0.05 0.11
5.6: 0.22 0.05 0.00 0.00 0.05 0.02 0.06
5.8: 0.28 0.06 0.00 0.00 0.05 0.01 0.10
6.0: 0.21 0.05 0.00 0.00 0.03 0.01 0.07
6.2: 0.13 0.04 0.00 0.00 0.02 0.00 0.05
6.4: 0.03 0.01 0.00 0.00 0.01 0.00 0.01
6.8: 0.02 0.00 0.00 0.00 0.00 0.01 0.00
7.0: 0.04 0.00 0.00 0.00 0.00 0.02 0.00
7.2: 0.03 0.00 0.00 0.00 0.00 0.02 0.00
7.4: 0.07 0.01 0.00 0.00 0.00 0.03 0.01
7.6: 0.11 0.01 0.00 0.00 0.00 0.04 0.01
7.8: 0.12 0.01 0.00 0.00 0.00 0.04 0.02
8.0: 0.21 0.03 0.01 0.01 0.00 0.05 0.03
8.2: 0.16 0.02 0.01 0.00 0.00 0.03 0.02
8.4: 0.11 0.01 0.02 0.01 0.00 0.01 0.01
8.6: 0.25 0.03 0.02 0.02 0.00 0.03 0.03
8.8: 0.33 0.04 0.03 0.05 0.00 0.03 0.03
9.0: 0.29 0.03 0.02 0.06 0.00 0.02 0.02
9.2: 0.32 0.04 0.04 0.06 0.00 0.02 0.02
9.4: 0.34 0.04 0.04 0.09 0.00 0.01 0.01
9.6: 0.46 0.05 0.04 0.13 0.00 0.02 0.01
9.8: 0.50 0.06 0.06 0.14 0.00 0.01 0.02
10.0: 0.53 0.06 0.06 0.19 0.00 0.01 0.01
10.2: 0.52 0.06 0.05 0.20 0.00 0.01 0.01

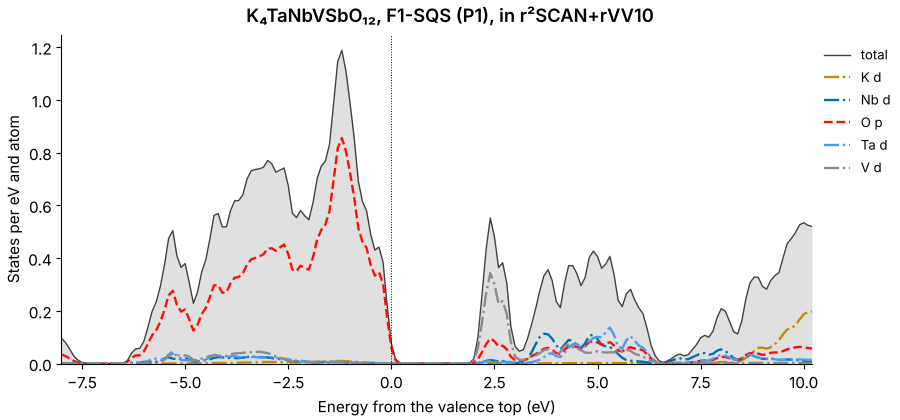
Density of states of F1-SQS, smeared by 0.1 eV. The gap on the k-mesh is 2.17 eV. The valence top has most weight on O p, and the conduction bottom on V d. No bands along a path were calculated for this cell of 40 atoms.

F2-1, one ordering of polymorph F2, has 40 atoms in the cell that was calculated.
Its relaxation, from the learned potential's structure, with the volume in Å³/atom, the pressure in GPa, the largest force in eV/Å and the energy in meV/atom above the last step's:
13.224 +1.06 0.368 +0.89
13.287 +0.06 0.094 +0.07
13.305 -0.23 0.155 +0.31
13.295 -0.07 0.030 0.00
Relaxed:
P1; a 5.616, b 5.631, c 16.835, α 89.7, β 87.2, γ 89.8
K 0.024 0.007 0.878
K 0.994 0.006 0.116
K 0.952 0.000 0.357
K 0.407 0.039 0.503
K 0.526 0.507 0.880
K 0.495 0.506 0.117
K 0.472 0.515 0.353
K 0.500 0.581 0.617
Ta 0.532 0.005 0.763
Ta 0.010 0.506 0.996
Nb 0.478 0.016 0.241
Nb 0.981 0.511 0.230
V 0.892 0.175 0.626
V 0.963 0.519 0.465
Sb 0.510 0.006 0.999
Sb 0.041 0.511 0.760
O 0.259 0.257 0.996
O 0.222 0.251 0.233
O 0.090 0.971 0.622
O 0.312 0.271 0.764
O 0.533 0.012 0.879
O 0.493 0.998 0.114
O 0.454 0.011 0.349
O 0.605 0.043 0.645
O 0.260 0.754 0.994
O 0.223 0.744 0.237
O 0.243 0.574 0.487
O 0.288 0.765 0.758
O 0.763 0.755 0.995
O 0.728 0.744 0.237
O 0.786 0.746 0.486
O 0.775 0.740 0.762
O 0.023 0.502 0.877
O 0.995 0.508 0.115
O 0.963 0.476 0.362
O 0.039 0.459 0.645
O 0.762 0.257 0.997
O 0.731 0.251 0.234
O 0.852 0.263 0.522
O 0.821 0.230 0.750
K has 6 to 12 O at 2.56–3.18 Å (uncounted ones from 3.16); Ta has 6 O at 1.94–2.07 Å; Nb has 6 O at 1.81–2.22 Å; V has 4 or 5 O at 1.59–2.13 Å, not counting any longer bonds; Sb has 6 O at 1.94–2.03 Å.
By those neighbours, the K polyhedra share corners, edges and faces with one another and form a three-dimensional network; no two Ta share an anion; the Nb polyhedra share corners with one another and form sheets; the V polyhedra share corners with one another and form isolated groups; no two Sb share an anion. All the bonds between cations and anions together form a three-dimensional network.

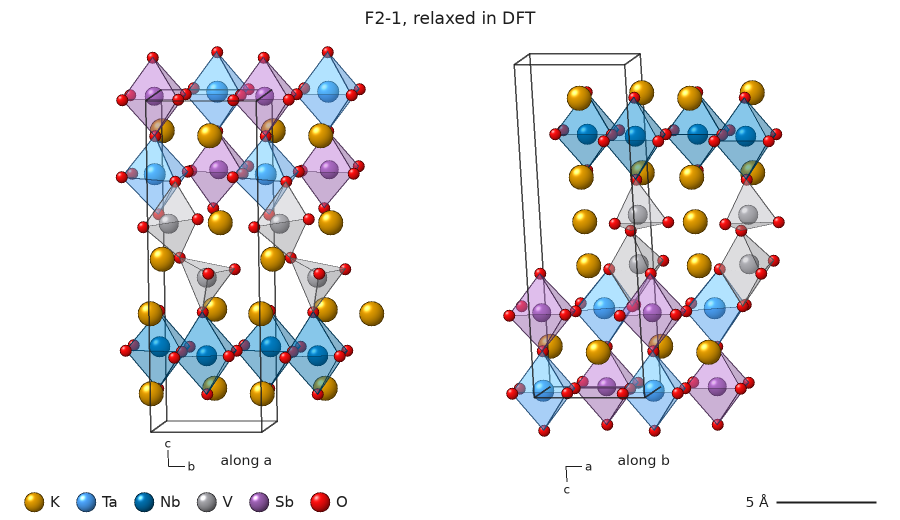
F2-1, relaxed in DFT, seen along a (left) and along b (right), with its conventional cell outlined. Polyhedra are drawn round Ta, Nb, V and Sb, and the bonds of K are left out.

Volume 13.30 Å³/atom. Energy +20.4 meV/atom above DFT's lowest, where the learned potential had +12.6 above its own lowest of these.
On the final k-mesh, 4×4×2, the largest force is 0.051 eV/Å.
The gap is 2.24 eV, and direct.
The valence top lies at k = (0.000, 0.000, 0.000) in the calculated cell's axes, and is 100% O p. Its inverse masses along x, y and z are 0.90, 0.88 and 0.00 per electron mass.
The conduction bottom lies at k = (0.000, 0.000, 0.000) in the calculated cell's axes, and is 77% V d and 14% O p. Its inverse masses along x, y and z are 0.27, 0.29 and 0.02 per electron mass.
The relaxation and the bands in r²SCAN+rVV10 took 5110 s on 16 CPU cores (Intel(R) Xeon(R) Processor).
In our DFT code, on that code's own k-mesh, r²SCAN without rVV10 gives a gap of 2.25 eV and the hybrid with 21.1% exact exchange 4.10 eV. That share is 1/ε∞, with ε∞ = 4.75 from r²SCAN's linear response for S10, since this one's own ε∞ wasn't calculated. Adding the shift gives 4.09 eV.
The density of states per eV and atom, smeared by 0.1 eV, against the energy in eV from the valence top. An orbital's share counts only what lies in the atoms' spheres. Energies with no states are left out. Columns: total, O p, K d, V d, Nb d, Ta d.
-8.0: 0.03 0.01 0.00 0.00 0.00 0.00
-6.4: 0.01 0.01 0.00 0.00 0.00 0.00
-6.2: 0.08 0.04 0.00 0.00 0.00 0.01
-6.0: 0.16 0.08 0.00 0.00 0.00 0.02
-5.8: 0.15 0.08 0.00 0.00 0.00 0.01
-5.6: 0.32 0.17 0.00 0.01 0.01 0.03
-5.4: 0.39 0.21 0.00 0.00 0.01 0.03
-5.2: 0.29 0.16 0.00 0.00 0.02 0.01
-5.0: 0.14 0.08 0.00 0.00 0.02 0.00
-4.8: 0.17 0.10 0.00 0.01 0.02 0.00
-4.6: 0.37 0.20 0.00 0.04 0.01 0.01
-4.4: 0.44 0.24 0.00 0.04 0.01 0.01
-4.2: 0.51 0.27 0.00 0.04 0.01 0.02
-4.0: 0.61 0.32 0.00 0.04 0.03 0.02
-3.8: 0.69 0.36 0.00 0.05 0.03 0.03
-3.6: 0.66 0.35 0.00 0.04 0.02 0.03
-3.4: 0.66 0.36 0.00 0.04 0.02 0.03
-3.2: 0.85 0.47 0.00 0.06 0.03 0.04
-3.0: 0.84 0.47 0.01 0.06 0.03 0.03
-2.8: 0.71 0.42 0.00 0.03 0.02 0.02
-2.6: 0.61 0.37 0.00 0.02 0.02 0.01
-2.4: 0.60 0.37 0.00 0.02 0.02 0.01
-2.2: 0.67 0.42 0.01 0.01 0.01 0.01
-2.0: 0.74 0.49 0.01 0.01 0.01 0.01
-1.8: 0.84 0.56 0.01 0.01 0.01 0.01
-1.6: 0.86 0.59 0.01 0.01 0.01 0.01
-1.4: 0.86 0.60 0.01 0.01 0.00 0.00
-1.2: 1.13 0.81 0.01 0.01 0.01 0.00
-1.0: 1.14 0.83 0.01 0.01 0.00 0.00
-0.8: 0.78 0.58 0.01 0.00 0.00 0.00
-0.6: 0.52 0.39 0.00 0.00 0.00 0.00
-0.4: 0.43 0.33 0.00 0.00 0.00 0.00
-0.2: 0.24 0.18 0.00 0.00 0.00 0.00
0.0: 0.03 0.02 0.00 0.00 0.00 0.00
2.2: 0.08 0.01 0.00 0.05 0.00 0.00
2.4: 0.17 0.02 0.00 0.11 0.01 0.00
2.6: 0.01 0.00 0.00 0.01 0.00 0.00
3.0: 0.13 0.02 0.00 0.05 0.03 0.00
3.2: 0.23 0.04 0.00 0.10 0.04 0.01
3.4: 0.28 0.05 0.00 0.09 0.07 0.01
3.6: 0.29 0.05 0.00 0.07 0.08 0.02
3.8: 0.32 0.06 0.00 0.11 0.05 0.03
4.0: 0.37 0.07 0.00 0.16 0.03 0.04
4.2: 0.39 0.08 0.00 0.14 0.03 0.04
4.4: 0.40 0.08 0.00 0.06 0.05 0.09
4.6: 0.58 0.11 0.00 0.04 0.10 0.18
4.8: 0.55 0.11 0.00 0.04 0.08 0.19
5.0: 0.59 0.12 0.01 0.07 0.07 0.19
5.2: 0.55 0.12 0.00 0.10 0.10 0.11
5.4: 0.53 0.12 0.01 0.14 0.09 0.06
5.6: 0.41 0.09 0.01 0.14 0.06 0.02
5.8: 0.09 0.02 0.00 0.03 0.01 0.00
6.0: 0.02 0.00 0.00 0.00 0.01 0.00
6.2: 0.02 0.00 0.00 0.00 0.01 0.00
6.4: 0.01 0.00 0.00 0.00 0.00 0.00
6.6: 0.07 0.01 0.00 0.00 0.01 0.00
6.8: 0.06 0.01 0.00 0.00 0.02 0.00
7.0: 0.10 0.01 0.00 0.00 0.04 0.00
7.2: 0.12 0.01 0.00 0.00 0.06 0.00
7.4: 0.06 0.01 0.00 0.00 0.02 0.00
7.6: 0.13 0.02 0.01 0.00 0.03 0.01
7.8: 0.17 0.02 0.01 0.00 0.02 0.03
8.0: 0.22 0.02 0.02 0.00 0.02 0.03
8.2: 0.26 0.02 0.04 0.01 0.01 0.02
8.4: 0.34 0.03 0.06 0.01 0.02 0.03
8.6: 0.37 0.04 0.07 0.01 0.02 0.03
8.8: 0.36 0.04 0.08 0.00 0.02 0.02
9.0: 0.38 0.04 0.10 0.00 0.01 0.02
9.2: 0.41 0.04 0.11 0.00 0.01 0.01
9.4: 0.43 0.04 0.13 0.00 0.01 0.01
9.6: 0.41 0.04 0.14 0.00 0.01 0.01
9.8: 0.37 0.04 0.13 0.00 0.01 0.01

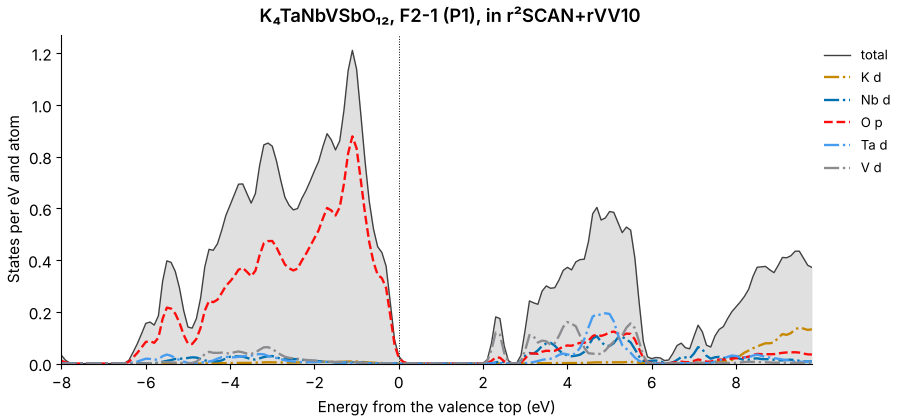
Density of states of F2-1, smeared by 0.1 eV. The gap on the k-mesh is 2.24 eV. The valence top has most weight on O p, and the conduction bottom on V d. No bands along a path were calculated for this cell of 40 atoms.

F2-26, an ordering of polymorph F2, has 40 atoms in the cell that was calculated.
Its relaxation, from the learned potential's structure, with the volume in Å³/atom, the pressure in GPa, the largest force in eV/Å and the energy in meV/atom above the last step's:
13.460 -1.31 4.619 +57.54
13.342 +0.07 1.590 +9.53
13.322 +0.28 1.543 +6.17
13.278 +0.88 1.031 +2.75
13.304 +0.21 0.657 +1.63
13.323 -0.61 0.415 +1.28
13.318 -0.25 0.321 +0.71
13.284 +0.15 0.312 +1.03
13.295 +0.14 0.168 +0.11
13.296 -0.03 0.117 +0.08
13.301 -0.07 0.038 0.00
Relaxed:
P1; a 5.613, b 5.629, c 16.859, α 89.6, β 87.2, γ 89.7
K 0.028 0.011 0.878
K 0.992 0.003 0.116
K 0.950 0.997 0.356
K 0.410 0.033 0.502
K 0.528 0.509 0.880
K 0.493 0.504 0.116
K 0.470 0.509 0.352
K 0.502 0.582 0.617
Ta 0.049 0.523 0.762
Ta 0.009 0.505 0.996
Nb 0.477 0.011 0.240
Nb 0.980 0.507 0.230
V 0.897 0.182 0.626
V 0.963 0.514 0.465
Sb 0.541 0.014 0.762
Sb 0.509 0.004 0.999
O 0.258 0.256 0.996
O 0.218 0.247 0.233
O 0.098 0.981 0.621
O 0.314 0.280 0.764
O 0.534 0.011 0.879
O 0.490 0.996 0.114
O 0.451 0.006 0.348
O 0.604 0.042 0.645
O 0.258 0.753 0.994
O 0.221 0.741 0.237
O 0.246 0.556 0.487
O 0.288 0.769 0.758
O 0.761 0.754 0.996
O 0.726 0.742 0.237
O 0.796 0.748 0.487
O 0.779 0.742 0.762
O 0.019 0.500 0.877
O 0.993 0.506 0.115
O 0.960 0.474 0.362
O 0.036 0.458 0.646
O 0.760 0.256 0.997
O 0.727 0.249 0.234
O 0.841 0.263 0.522
O 0.824 0.232 0.750
K has 7 to 12 O at 2.55–3.21 Å (uncounted ones from 3.28); Ta has 6 O at 1.93–2.09 Å; Nb has 6 O at 1.81–2.22 Å; V has 4 or 5 O at 1.59–2.13 Å, not counting any longer bonds; Sb has 6 O at 1.94–2.03 Å.
By those neighbours, the K polyhedra share corners, edges and faces with one another and form a three-dimensional network; the Ta polyhedra share corners with one another and form isolated groups; the Nb polyhedra share corners with one another and form sheets; the V polyhedra share corners with one another and form isolated groups; the Sb polyhedra share corners with one another and form isolated groups. All the bonds between cations and anions together form a three-dimensional network.

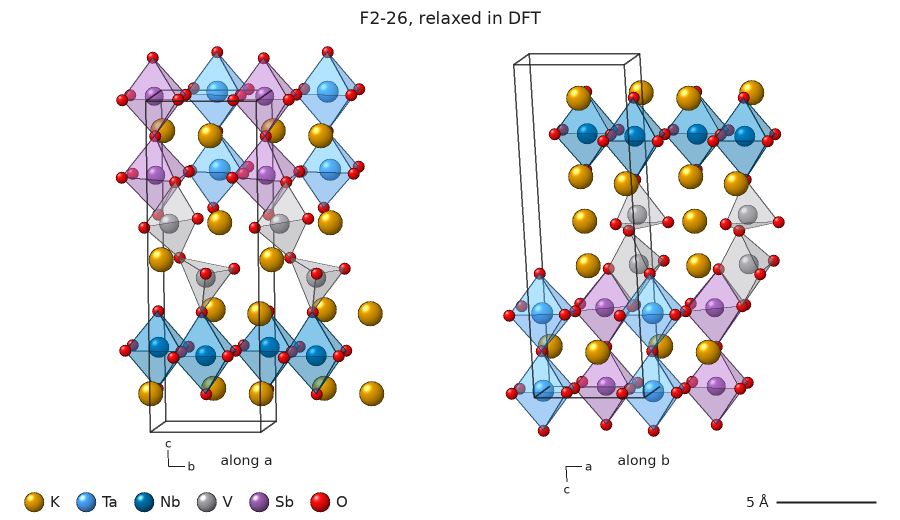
F2-26, relaxed in DFT, seen along a (left) and along b (right), with its conventional cell outlined. Polyhedra are drawn round Ta, Nb, V and Sb, and the bonds of K are left out.

Volume 13.30 Å³/atom. Energy +22.7 meV/atom above DFT's lowest, where the learned potential had +15.4 above its own lowest of these.
On the final k-mesh, 4×4×2, the largest force is 0.042 eV/Å.
The gap is 2.22 eV, and direct.
The valence top lies at k = (0.000, 0.000, 0.000) in the calculated cell's axes, and is 100% O p. Its inverse masses along x, y and z are 0.90, 0.89 and 0.00 per electron mass.
The conduction bottom lies at k = (0.000, 0.000, 0.000) in the calculated cell's axes, and is 75% V d, 14% O p, 4% Sb s and 3% Ta d. Its inverse masses along x, y and z are 0.38, 0.36 and 0.05 per electron mass.
The relaxation and the bands in r²SCAN+rVV10 took 6678 s on 16 CPU cores (Intel(R) Xeon(R) Processor).
In our DFT code, on that code's own k-mesh, r²SCAN without rVV10 gives a gap of 2.23 eV and the hybrid with 21.1% exact exchange 4.05 eV. That share is 1/ε∞, with ε∞ = 4.75 from r²SCAN's linear response for S10, since this one's own ε∞ wasn't calculated. Adding the shift gives 4.04 eV.
The density of states per eV and atom, smeared by 0.1 eV, against the energy in eV from the valence top. An orbital's share counts only what lies in the atoms' spheres. Energies with no states are left out. Columns: total, K d, V d, Nb d, O p, Ta d.
-8.0: 0.14 0.00 0.00 0.00 0.05 0.01
-7.8: 0.02 0.00 0.00 0.00 0.01 0.00
-7.6: 0.01 0.00 0.00 0.00 0.00 0.00
-7.4: 0.02 0.00 0.00 0.00 0.01 0.00
-6.4: 0.02 0.00 0.00 0.00 0.01 0.00
-6.2: 0.08 0.00 0.00 0.00 0.05 0.01
-6.0: 0.14 0.00 0.00 0.00 0.08 0.02
-5.8: 0.13 0.00 0.00 0.00 0.07 0.01
-5.6: 0.30 0.00 0.00 0.01 0.16 0.03
-5.4: 0.46 0.00 0.01 0.02 0.25 0.04
-5.2: 0.27 0.00 0.00 0.02 0.15 0.01
-5.0: 0.13 0.00 0.00 0.02 0.07 0.00
-4.8: 0.15 0.00 0.01 0.02 0.09 0.00
-4.6: 0.38 0.00 0.03 0.01 0.20 0.01
-4.4: 0.51 0.00 0.05 0.01 0.27 0.02
-4.2: 0.45 0.00 0.03 0.01 0.24 0.02
-4.0: 0.63 0.00 0.04 0.03 0.33 0.02
-3.8: 0.76 0.00 0.05 0.03 0.40 0.03
-3.6: 0.65 0.00 0.04 0.02 0.35 0.03
-3.4: 0.63 0.00 0.04 0.02 0.35 0.03
-3.2: 0.77 0.00 0.06 0.02 0.42 0.03
-3.0: 0.82 0.00 0.06 0.03 0.46 0.02
-2.8: 0.72 0.00 0.04 0.02 0.42 0.02
-2.6: 0.63 0.00 0.02 0.02 0.38 0.01
-2.4: 0.66 0.01 0.02 0.02 0.40 0.01
-2.2: 0.71 0.01 0.01 0.01 0.45 0.01
-2.0: 0.74 0.01 0.01 0.01 0.48 0.01
-1.8: 0.77 0.01 0.01 0.01 0.51 0.01
-1.6: 0.83 0.01 0.01 0.01 0.57 0.01
-1.4: 0.93 0.01 0.01 0.00 0.65 0.01
-1.2: 1.13 0.01 0.01 0.00 0.81 0.00
-1.0: 1.11 0.01 0.01 0.00 0.81 0.00
-0.8: 0.80 0.01 0.00 0.00 0.59 0.00
-0.6: 0.51 0.00 0.00 0.00 0.39 0.00
-0.4: 0.43 0.00 0.00 0.00 0.33 0.00
-0.2: 0.24 0.00 0.00 0.00 0.19 0.00
0.0: 0.03 0.00 0.00 0.00 0.02 0.00
2.2: 0.10 0.00 0.07 0.00 0.01 0.00
2.4: 0.15 0.00 0.10 0.01 0.02 0.00
2.6: 0.01 0.00 0.00 0.00 0.00 0.00
2.8: 0.01 0.00 0.00 0.00 0.00 0.00
3.0: 0.17 0.00 0.06 0.04 0.03 0.00
3.2: 0.24 0.00 0.10 0.04 0.04 0.01
3.4: 0.31 0.00 0.09 0.07 0.05 0.02
3.6: 0.34 0.00 0.08 0.08 0.06 0.03
3.8: 0.36 0.00 0.11 0.05 0.07 0.04
4.0: 0.35 0.00 0.15 0.03 0.07 0.03
4.2: 0.31 0.00 0.12 0.03 0.05 0.04
4.4: 0.44 0.00 0.07 0.06 0.08 0.12
4.6: 0.53 0.00 0.04 0.11 0.09 0.16
4.8: 0.41 0.00 0.04 0.07 0.08 0.12
5.0: 0.52 0.01 0.11 0.08 0.11 0.10
5.2: 0.49 0.00 0.08 0.09 0.11 0.08
5.4: 0.54 0.01 0.12 0.08 0.12 0.09
5.6: 0.47 0.01 0.11 0.05 0.10 0.09
5.8: 0.20 0.00 0.04 0.02 0.05 0.05
6.0: 0.05 0.00 0.00 0.01 0.01 0.00
6.2: 0.04 0.00 0.00 0.01 0.01 0.00
6.4: 0.01 0.00 0.00 0.00 0.00 0.00
6.6: 0.07 0.00 0.00 0.02 0.01 0.00
6.8: 0.06 0.00 0.00 0.02 0.01 0.00
7.0: 0.12 0.00 0.00 0.04 0.01 0.00
7.2: 0.12 0.00 0.00 0.05 0.01 0.00
7.4: 0.07 0.00 0.00 0.02 0.01 0.01
7.6: 0.15 0.01 0.00 0.02 0.02 0.02
7.8: 0.18 0.01 0.00 0.03 0.02 0.03
8.0: 0.20 0.02 0.00 0.02 0.02 0.03
8.2: 0.26 0.04 0.01 0.02 0.02 0.02
8.4: 0.31 0.05 0.01 0.02 0.03 0.03
8.6: 0.41 0.08 0.01 0.02 0.04 0.03
8.8: 0.36 0.08 0.00 0.01 0.04 0.02
9.0: 0.38 0.09 0.00 0.02 0.04 0.02
9.2: 0.42 0.11 0.00 0.02 0.05 0.02
9.4: 0.44 0.14 0.00 0.01 0.04 0.01
9.6: 0.37 0.12 0.00 0.01 0.03 0.01
9.8: 0.40 0.14 0.00 0.01 0.04 0.01

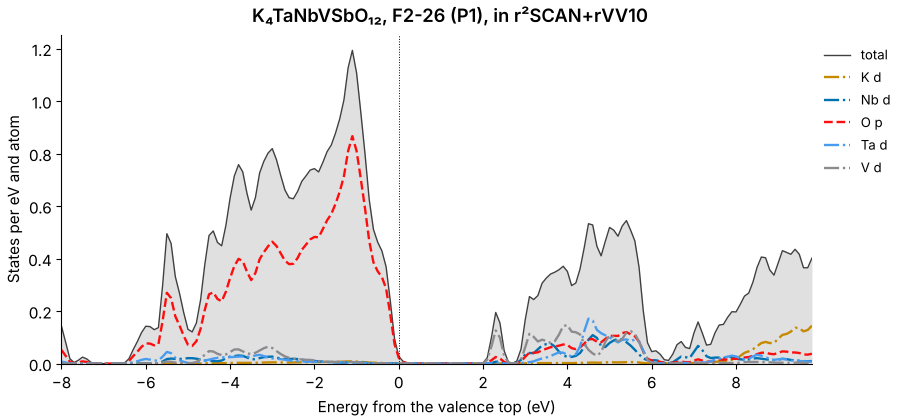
Density of states of F2-26, smeared by 0.1 eV. The gap on the k-mesh is 2.22 eV. The valence top has most weight on O p, and the conduction bottom on V d. No bands along a path were calculated for this cell of 40 atoms.

F2-53, an ordering of polymorph F2, has 40 atoms in the cell that was calculated.
Its relaxation, from the learned potential's structure, with the volume in Å³/atom, the pressure in GPa, the largest force in eV/Å and the energy in meV/atom above the last step's:
13.460 -1.11 4.624 +60.60
13.359 -0.48 2.749 +22.89
13.344 -0.17 2.455 +16.35
13.279 +0.38 1.250 +5.27
13.265 +0.41 0.930 +3.25
13.272 +0.34 0.525 +1.80
13.264 +0.18 0.272 +0.92
13.269 -0.09 0.155 +0.41
13.269 -0.11 0.288 +0.71
13.260 -0.03 0.223 +0.16
13.263 -0.10 0.140 +0.10
13.257 0.00 0.064 +0.04
13.261 -0.03 0.057 +0.01
13.260 -0.02 0.037 0.00
Relaxed:
P1; a 5.625, b 5.637, c 16.747, α 89.9, β 87.3, γ 89.7
K 0.021 0.004 0.878
K 0.992 0.003 0.117
K 0.950 0.001 0.358
K 0.409 0.037 0.500
K 0.523 0.505 0.880
K 0.492 0.505 0.117
K 0.472 0.515 0.353
K 0.501 0.577 0.617
Ta 0.501 0.001 0.001
Ta 0.979 0.503 0.233
Nb 0.529 0.002 0.763
Nb 0.000 0.501 0.998
V 0.895 0.171 0.626
V 0.964 0.516 0.465
Sb 0.476 0.006 0.238
Sb 0.039 0.509 0.760
O 0.264 0.258 0.998
O 0.225 0.258 0.230
O 0.094 0.969 0.622
O 0.314 0.270 0.763
O 0.535 0.014 0.879
O 0.495 0.001 0.117
O 0.455 0.017 0.351
O 0.609 0.040 0.643
O 0.265 0.758 0.995
O 0.224 0.751 0.235
O 0.242 0.572 0.487
O 0.286 0.763 0.758
O 0.764 0.759 0.997
O 0.731 0.752 0.235
O 0.787 0.741 0.487
O 0.772 0.736 0.762
O 0.025 0.500 0.878
O 0.995 0.510 0.114
O 0.964 0.482 0.359
O 0.038 0.458 0.644
O 0.763 0.257 0.998
O 0.732 0.259 0.232
O 0.856 0.260 0.520
O 0.825 0.226 0.750
K has 6 to 12 O at 2.50–3.17 Å (uncounted ones from 3.16); Ta has 6 O at 1.92–2.10 Å; Nb has 6 O at 1.92–2.10 Å; V has 4 or 5 O at 1.59–2.11 Å, not counting any longer bonds; Sb has 6 O at 1.89–2.05 Å.
By those neighbours, the K polyhedra share corners, edges and faces with one another and form a three-dimensional network; no two Ta share an anion; no two Nb share an anion; the V polyhedra share corners with one another and form isolated groups; no two Sb share an anion. All the bonds between cations and anions together form a three-dimensional network.

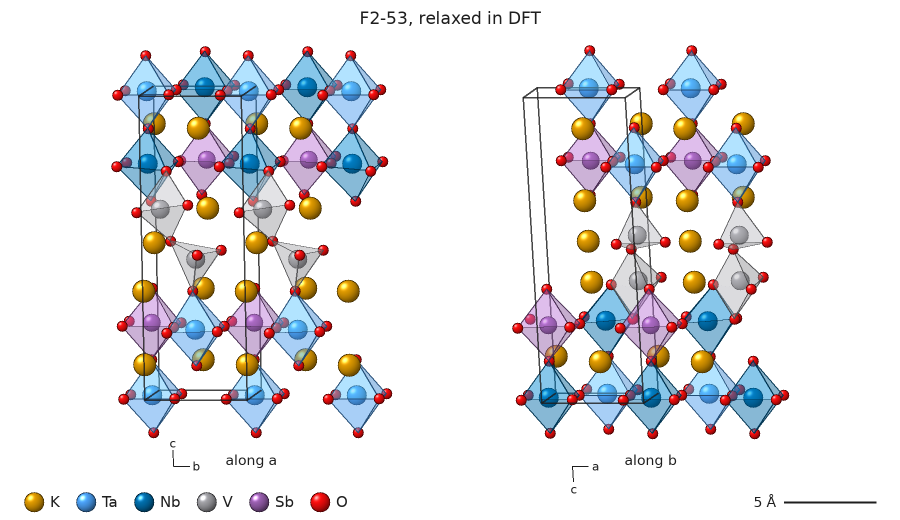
F2-53, relaxed in DFT, seen along a (left) and along b (right), with its conventional cell outlined. Polyhedra are drawn round Ta, Nb, V and Sb, and the bonds of K are left out.

Volume 13.26 Å³/atom. Energy +24.0 meV/atom above DFT's lowest, where the learned potential had +18.0 above its own lowest of these.
On the final k-mesh, 4×4×2, the largest force is 0.044 eV/Å.
The gap is 2.20 eV, and direct.
The valence top lies at k = (0.000, 0.000, 0.000) in the calculated cell's axes, and is 94% O p. Its inverse masses along x, y and z are 0.19, 0.25 and 0.01 per electron mass.
The conduction bottom lies at k = (0.000, 0.000, 0.000) in the calculated cell's axes, and is 77% V d and 13% O p. Its inverse masses along x, y and z are 0.25, 0.26 and 0.02 per electron mass.
The relaxation and the bands in r²SCAN+rVV10 took 7976 s on 16 CPU cores (Intel(R) Xeon(R) Processor).
In our DFT code, on that code's own k-mesh, r²SCAN without rVV10 gives a gap of 2.20 eV and the hybrid with 21.1% exact exchange 3.95 eV. That share is 1/ε∞, with ε∞ = 4.75 from r²SCAN's linear response for S10, since this one's own ε∞ wasn't calculated. Adding the shift gives 3.96 eV.
The density of states per eV and atom, smeared by 0.1 eV, against the energy in eV from the valence top. An orbital's share counts only what lies in the atoms' spheres. Energies with no states are left out. Columns: total, K d, V d, Nb d, Ta d, O p.
-8.0: 0.03 0.00 0.00 0.00 0.00 0.01
-7.8: 0.02 0.00 0.00 0.00 0.00 0.01
-7.6: 0.01 0.00 0.00 0.00 0.00 0.00
-6.2: 0.04 0.00 0.00 0.00 0.00 0.02
-6.0: 0.14 0.00 0.00 0.01 0.01 0.07
-5.8: 0.29 0.00 0.00 0.03 0.02 0.15
-5.6: 0.25 0.00 0.00 0.02 0.01 0.14
-5.4: 0.42 0.00 0.00 0.03 0.03 0.23
-5.2: 0.30 0.00 0.00 0.01 0.02 0.16
-5.0: 0.27 0.00 0.01 0.01 0.02 0.15
-4.8: 0.24 0.00 0.02 0.00 0.02 0.13
-4.6: 0.28 0.00 0.03 0.01 0.01 0.15
-4.4: 0.59 0.00 0.04 0.02 0.02 0.31
-4.2: 0.59 0.00 0.03 0.03 0.03 0.32
-4.0: 0.65 0.00 0.04 0.03 0.03 0.34
-3.8: 0.69 0.00 0.06 0.02 0.02 0.36
-3.6: 0.68 0.00 0.05 0.02 0.02 0.36
-3.4: 0.73 0.00 0.05 0.02 0.03 0.40
-3.2: 0.78 0.00 0.05 0.02 0.03 0.43
-3.0: 0.69 0.00 0.04 0.02 0.02 0.40
-2.8: 0.69 0.00 0.03 0.02 0.02 0.41
-2.6: 0.61 0.00 0.02 0.01 0.01 0.37
-2.4: 0.60 0.00 0.02 0.01 0.01 0.37
-2.2: 0.62 0.00 0.01 0.01 0.01 0.40
-2.0: 0.73 0.01 0.01 0.01 0.01 0.48
-1.8: 0.82 0.01 0.01 0.01 0.00 0.55
-1.6: 0.89 0.01 0.01 0.00 0.01 0.62
-1.4: 1.06 0.01 0.01 0.00 0.00 0.75
-1.2: 1.11 0.01 0.01 0.00 0.00 0.81
-1.0: 0.85 0.01 0.00 0.00 0.00 0.63
-0.8: 0.72 0.00 0.00 0.00 0.00 0.54
-0.6: 0.37 0.00 0.00 0.00 0.00 0.29
-0.4: 0.26 0.00 0.00 0.00 0.00 0.20
-0.2: 0.31 0.00 0.00 0.00 0.00 0.23
0.0: 0.21 0.00 0.00 0.00 0.00 0.15
0.2: 0.01 0.00 0.00 0.00 0.00 0.01
2.2: 0.14 0.00 0.09 0.01 0.00 0.02
2.4: 0.12 0.00 0.08 0.00 0.00 0.02
2.8: 0.05 0.00 0.01 0.01 0.01 0.01
3.0: 0.29 0.00 0.09 0.06 0.03 0.04
3.2: 0.30 0.00 0.08 0.07 0.03 0.04
3.4: 0.33 0.00 0.11 0.07 0.03 0.06
3.6: 0.36 0.00 0.09 0.10 0.02 0.06
3.8: 0.49 0.00 0.12 0.15 0.02 0.09
4.0: 0.44 0.00 0.11 0.13 0.01 0.08
4.2: 0.35 0.00 0.11 0.08 0.01 0.07
4.4: 0.29 0.00 0.07 0.06 0.02 0.07
4.6: 0.29 0.00 0.03 0.02 0.06 0.07
4.8: 0.49 0.00 0.07 0.02 0.17 0.10
5.0: 0.56 0.01 0.10 0.03 0.20 0.11
5.2: 0.47 0.00 0.10 0.03 0.14 0.10
5.4: 0.51 0.01 0.12 0.04 0.13 0.11
5.6: 0.44 0.01 0.12 0.03 0.09 0.10
5.8: 0.06 0.00 0.02 0.00 0.01 0.01
6.0: 0.01 0.00 0.00 0.00 0.00 0.00
6.2: 0.03 0.00 0.00 0.01 0.01 0.00
6.4: 0.02 0.00 0.00 0.00 0.00 0.00
6.6: 0.04 0.00 0.00 0.00 0.00 0.00
6.8: 0.09 0.00 0.00 0.02 0.01 0.01
7.0: 0.12 0.00 0.00 0.04 0.01 0.01
7.2: 0.19 0.00 0.00 0.07 0.02 0.02
7.4: 0.19 0.00 0.00 0.07 0.02 0.02
7.6: 0.15 0.01 0.00 0.04 0.01 0.02
7.8: 0.21 0.01 0.00 0.05 0.02 0.02
8.0: 0.19 0.02 0.00 0.03 0.02 0.02
8.2: 0.23 0.04 0.01 0.02 0.01 0.02
8.4: 0.26 0.05 0.01 0.02 0.01 0.03
8.6: 0.29 0.07 0.01 0.01 0.01 0.03
8.8: 0.34 0.09 0.00 0.01 0.01 0.03
9.0: 0.39 0.11 0.00 0.01 0.02 0.04
9.2: 0.44 0.12 0.00 0.01 0.02 0.05
9.4: 0.46 0.13 0.00 0.01 0.01 0.05
9.6: 0.43 0.14 0.00 0.01 0.01 0.04

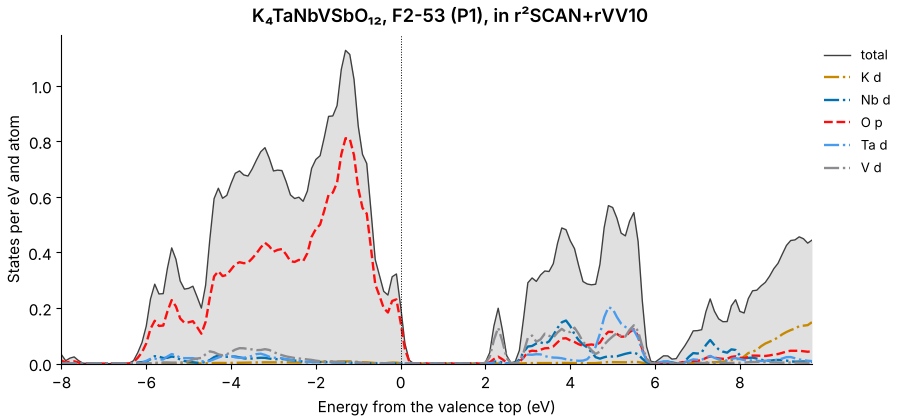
Density of states of F2-53, smeared by 0.1 eV. The gap on the k-mesh is 2.20 eV. The valence top has most weight on O p, and the conduction bottom on V d. No bands along a path were calculated for this cell of 40 atoms.

F2-8, an ordering of polymorph F2, has 40 atoms in the cell that was calculated.
Its relaxation, from the learned potential's structure, with the volume in Å³/atom, the pressure in GPa, the largest force in eV/Å and the energy in meV/atom above the last step's:
13.205 +1.06 0.414 +0.93
13.266 +0.01 0.092 +0.07
13.290 -0.27 0.129 +0.26
13.274 0.00 0.067 -0.03
13.265 +0.04 0.029 0.00
Relaxed:
P1; a 5.623, b 5.638, c 16.756, α 90.4, β 92.7, γ 90.3
K 0.975 0.986 0.879
K 0.007 0.997 0.117
K 0.049 0.006 0.358
K 0.591 0.963 0.503
K 0.476 0.487 0.881
K 0.506 0.496 0.117
K 0.529 0.491 0.354
K 0.498 0.422 0.618
Ta 0.472 0.974 0.762
Ta 0.991 0.494 0.999
Nb 0.526 0.996 0.241
Nb 0.966 0.466 0.761
V 0.101 0.827 0.629
V 0.040 0.489 0.465
Sb 0.490 0.994 0.999
Sb 0.023 0.500 0.235
O 0.741 0.743 0.995
O 0.776 0.747 0.233
O 0.906 0.032 0.623
O 0.679 0.721 0.763
O 0.464 0.988 0.878
O 0.508 0.002 0.114
O 0.544 0.988 0.349
O 0.396 0.956 0.643
O 0.741 0.245 0.993
O 0.776 0.254 0.239
O 0.763 0.425 0.487
O 0.713 0.230 0.757
O 0.237 0.245 0.995
O 0.269 0.253 0.239
O 0.221 0.267 0.486
O 0.226 0.267 0.759
O 0.980 0.499 0.876
O 0.005 0.492 0.115
O 0.038 0.530 0.359
O 0.959 0.548 0.645
O 0.239 0.742 0.997
O 0.269 0.747 0.234
O 0.145 0.745 0.521
O 0.169 0.781 0.751
K has 6 to 12 O at 2.57–3.19 Å (uncounted ones from 3.14); Ta has 6 O at 1.85–2.16 Å; Nb has 6 O at 1.81–2.16 Å; V has 4 or 5 O at 1.59–2.07 Å, not counting any longer bonds; Sb has 6 O at 1.93–2.10 Å.
By those neighbours, the K polyhedra share corners, edges and faces with one another and form a three-dimensional network; no two Ta share an anion; no two Nb share an anion; the V polyhedra share corners with one another and form isolated groups; no two Sb share an anion. All the bonds between cations and anions together form a three-dimensional network.

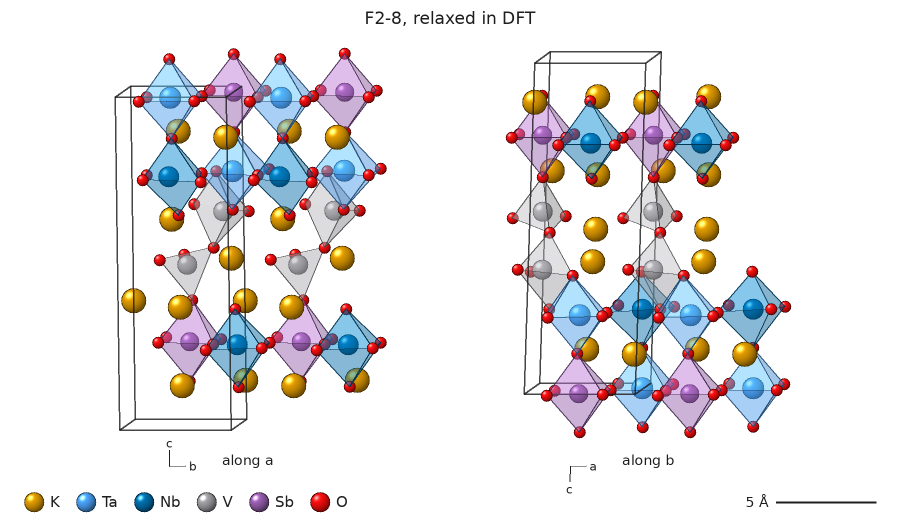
F2-8, relaxed in DFT, seen along a (left) and along b (right), with its conventional cell outlined. Polyhedra are drawn round Ta, Nb, V and Sb, and the bonds of K are left out.

Volume 13.27 Å³/atom. Energy +21.8 meV/atom above DFT's lowest, where the learned potential had +14.0 above its own lowest of these.
On the final k-mesh, 4×4×2, the largest force is 0.035 eV/Å.
The gap is 2.31 eV, and direct to within rounding.
The valence top lies at k = (0.000, 0.000, 0.000) in the calculated cell's axes, and is 100% O p. Its inverse masses along x, y and z are 0.94, 0.93 and 0.00 per electron mass.
The conduction bottom lies at k = (0.000, 0.000, 0.500) in the calculated cell's axes, and is 81% V d and 12% O p. Its inverse masses along x, y and z are 0.07, 0.08 and 0.02 per electron mass.
The relaxation and the bands in r²SCAN+rVV10 took 3998 s on 16 CPU cores (AMD EPYC).
In our DFT code, on that code's own k-mesh, r²SCAN without rVV10 gives a gap of 2.31 eV and the hybrid with 21.1% exact exchange 4.25 eV. That share is 1/ε∞, with ε∞ = 4.75 from r²SCAN's linear response for S10, since this one's own ε∞ wasn't calculated. Adding the shift gives 4.24 eV.
The density of states per eV and atom, smeared by 0.1 eV, against the energy in eV from the valence top. An orbital's share counts only what lies in the atoms' spheres. Energies with no states are left out. Columns: total, O p, K d, V d, Nb d, Ta d.
-8.0: 0.05 0.02 0.00 0.00 0.00 0.00
-7.8: 0.01 0.00 0.00 0.00 0.00 0.00
-6.2: 0.01 0.00 0.00 0.00 0.00 0.00
-6.0: 0.08 0.05 0.00 0.00 0.00 0.01
-5.8: 0.18 0.10 0.00 0.00 0.01 0.01
-5.6: 0.35 0.19 0.00 0.01 0.02 0.02
-5.4: 0.46 0.25 0.00 0.01 0.02 0.04
-5.2: 0.34 0.18 0.00 0.00 0.02 0.02
-5.0: 0.24 0.13 0.00 0.00 0.01 0.01
-4.8: 0.22 0.11 0.00 0.02 0.01 0.01
-4.6: 0.40 0.21 0.00 0.03 0.01 0.01
-4.4: 0.57 0.30 0.00 0.04 0.01 0.02
-4.2: 0.42 0.22 0.00 0.04 0.01 0.02
-4.0: 0.49 0.26 0.00 0.04 0.01 0.02
-3.8: 0.54 0.29 0.00 0.05 0.02 0.02
-3.6: 0.58 0.31 0.00 0.04 0.02 0.03
-3.4: 0.78 0.42 0.00 0.06 0.02 0.04
-3.2: 0.89 0.49 0.00 0.06 0.03 0.03
-3.0: 0.88 0.49 0.01 0.04 0.04 0.03
-2.8: 0.67 0.39 0.00 0.02 0.02 0.02
-2.6: 0.54 0.33 0.00 0.02 0.02 0.01
-2.4: 0.57 0.36 0.00 0.01 0.01 0.01
-2.2: 0.71 0.46 0.01 0.01 0.01 0.01
-2.0: 0.68 0.44 0.01 0.01 0.01 0.01
-1.8: 0.82 0.55 0.01 0.01 0.01 0.01
-1.6: 0.99 0.68 0.01 0.01 0.01 0.01
-1.4: 0.93 0.65 0.01 0.01 0.01 0.01
-1.2: 1.07 0.77 0.01 0.01 0.00 0.00
-1.0: 1.11 0.82 0.01 0.00 0.00 0.00
-0.8: 0.81 0.60 0.01 0.00 0.00 0.00
-0.6: 0.49 0.37 0.00 0.00 0.00 0.00
-0.4: 0.35 0.27 0.00 0.00 0.00 0.00
-0.2: 0.28 0.21 0.00 0.00 0.00 0.00
0.0: 0.04 0.03 0.00 0.00 0.00 0.00
2.2: 0.08 0.01 0.00 0.06 0.00 0.00
2.4: 0.16 0.02 0.00 0.12 0.00 0.00
2.6: 0.01 0.00 0.00 0.00 0.00 0.00
2.8: 0.01 0.00 0.00 0.00 0.00 0.00
3.0: 0.18 0.03 0.00 0.10 0.01 0.00
3.2: 0.16 0.02 0.00 0.07 0.02 0.01
3.4: 0.35 0.05 0.00 0.13 0.06 0.03
3.6: 0.38 0.06 0.00 0.13 0.06 0.03
3.8: 0.43 0.08 0.00 0.15 0.08 0.02
4.0: 0.32 0.06 0.00 0.05 0.10 0.03
4.2: 0.32 0.06 0.00 0.05 0.10 0.03
4.4: 0.57 0.11 0.00 0.11 0.13 0.06
4.6: 0.50 0.10 0.00 0.05 0.15 0.07
4.8: 0.33 0.06 0.00 0.04 0.03 0.10
5.0: 0.51 0.10 0.00 0.07 0.03 0.19
5.2: 0.56 0.12 0.01 0.11 0.04 0.16
5.4: 0.55 0.13 0.01 0.16 0.04 0.10
5.6: 0.38 0.09 0.00 0.09 0.03 0.08
5.8: 0.17 0.04 0.00 0.02 0.02 0.05
6.0: 0.03 0.01 0.00 0.00 0.01 0.01
6.2: 0.01 0.00 0.00 0.00 0.00 0.00
6.4: 0.01 0.00 0.00 0.00 0.00 0.00
6.6: 0.05 0.01 0.00 0.00 0.00 0.00
6.8: 0.05 0.00 0.00 0.00 0.01 0.00
7.0: 0.09 0.01 0.00 0.00 0.03 0.01
7.2: 0.09 0.01 0.00 0.00 0.02 0.01
7.4: 0.18 0.02 0.01 0.00 0.05 0.02
7.6: 0.18 0.02 0.01 0.00 0.06 0.01
7.8: 0.20 0.02 0.01 0.00 0.04 0.03
8.0: 0.24 0.02 0.02 0.00 0.03 0.03
8.2: 0.23 0.02 0.04 0.01 0.02 0.01
8.4: 0.34 0.04 0.06 0.01 0.04 0.02
8.6: 0.38 0.04 0.07 0.01 0.03 0.02
8.8: 0.36 0.04 0.08 0.00 0.02 0.02
9.0: 0.38 0.04 0.10 0.00 0.01 0.02
9.2: 0.38 0.04 0.11 0.00 0.01 0.01
9.4: 0.42 0.04 0.13 0.00 0.01 0.01
9.6: 0.42 0.04 0.13 0.00 0.01 0.01

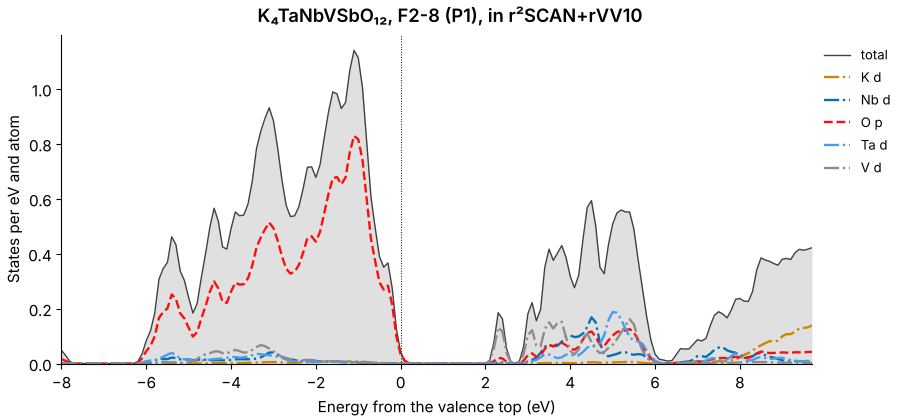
Density of states of F2-8, smeared by 0.1 eV. The gap on the k-mesh is 2.31 eV. The valence top has most weight on O p, and the conduction bottom on V d. No bands along a path were calculated for this cell of 40 atoms.

F3-1, one ordering of polymorph F3, has 60 atoms in the cell that was calculated.
Relaxed:
P1; a 5.618, b 8.881, c 16.790, α 92.2, β 90.5, γ 107.9
K 0.984 0.150 0.009
K 0.315 0.808 0.774
K 0.480 0.076 0.623
K 0.029 0.175 0.508
K 0.002 0.172 0.247
K 0.649 0.481 0.009
K 0.973 0.135 0.770
K 0.718 0.493 0.509
K 0.664 0.498 0.249
K 0.320 0.821 0.010
K 0.619 0.446 0.766
K 0.333 0.839 0.250
Ta 0.825 0.827 0.132
Ta 0.142 0.474 0.894
Ta 0.493 0.163 0.130
Nb 0.503 0.168 0.376
Nb 0.810 0.807 0.897
Nb 0.163 0.502 0.364
V 0.111 0.469 0.664
V 0.839 0.785 0.659
V 0.455 0.745 0.497
Sb 0.477 0.140 0.888
Sb 0.846 0.848 0.367
Sb 0.160 0.496 0.128
O 0.153 0.493 0.008
O 0.816 0.312 0.891
O 0.307 0.311 0.890
O 0.469 0.127 0.775
O 0.860 0.324 0.636
O 0.348 0.417 0.629
O 0.232 0.552 0.484
O 0.170 0.015 0.365
O 0.686 0.020 0.359
O 0.825 0.832 0.248
O 0.155 0.992 0.127
O 0.660 0.992 0.126
O 0.816 0.810 0.009
O 0.476 0.641 0.887
O 0.975 0.641 0.885
O 0.138 0.473 0.768
O 0.554 0.735 0.605
O 0.017 0.652 0.642
O 0.790 0.852 0.482
O 0.851 0.349 0.370
O 0.348 0.354 0.366
O 0.501 0.174 0.241
O 0.829 0.329 0.126
O 0.324 0.329 0.124
O 0.483 0.148 0.006
O 0.135 0.968 0.890
O 0.646 0.969 0.891
O 0.785 0.788 0.759
O 0.998 0.967 0.639
O 0.302 0.868 0.503
O 0.525 0.194 0.481
O 0.494 0.700 0.378
O 0.987 0.673 0.364
O 0.176 0.507 0.247
O 0.492 0.661 0.127
O 0.993 0.661 0.129
K has 5 to 12 O at 2.55–3.24 Å (uncounted ones from 3.11); Ta has 6 O at 1.87–2.11 Å; Nb has 5 or 6 O at 1.78–2.26 Å (uncounted ones from 2.31); V has 4 or 5 O at 1.58–2.05 Å, not counting any longer bonds; Sb has 6 O at 1.89–2.05 Å.
By those neighbours, the K polyhedra share corners, edges and faces with one another and form a three-dimensional network; the Ta polyhedra share corners with one another and form isolated groups and chains; the Nb polyhedra share corners with one another and form isolated groups and chains; the V polyhedra share corners with one another and form isolated groups; no two Sb share an anion. All the bonds between cations and anions together form a three-dimensional network.
Volume 13.27 Å³/atom. Energy +24.9 meV/atom above DFT's lowest, where the learned potential had +17.0 above its own lowest of these.
On the final k-mesh, 5×3×2, the largest force is 0.059 eV/Å.
The gap is 2.19 eV, and the smallest direct one 2.20 eV.
The valence top lies at k = (0.000, 0.000, 0.000) in the calculated cell's axes, and is 95% O p. Its inverse masses along x, y and z are 0.63, 0.08 and 0.01 per electron mass.
The conduction bottom lies at k = (0.000, 0.333, 0.000) in the calculated cell's axes, and is 77% V d, 15% O p and 3% Nb d. Its inverse masses along x, y and z are 0.10, 0.03 and 0.02 per electron mass.
The relaxation and the bands in r²SCAN+rVV10 took 6271 s on 16 CPU cores (AMD EPYC).
In our DFT code, on that code's own k-mesh, r²SCAN without rVV10 gives a gap of 2.19 eV and the hybrid with 21.1% exact exchange 4.11 eV. That share is 1/ε∞, with ε∞ = 4.75 from r²SCAN's linear response for S10, since this one's own ε∞ wasn't calculated. Adding the shift gives 4.11 eV.

F3-19, an ordering of polymorph F3, has 60 atoms in the cell that was calculated.
Relaxed:
P1; a 5.623, b 8.894, c 16.674, α 92.0, β 90.2, γ 108.0
K 0.985 0.150 0.009
K 0.318 0.808 0.771
K 0.477 0.083 0.619
K 0.022 0.171 0.504
K 0.998 0.168 0.247
K 0.651 0.482 0.010
K 0.979 0.142 0.767
K 0.709 0.490 0.508
K 0.661 0.497 0.249
K 0.321 0.822 0.010
K 0.628 0.450 0.764
K 0.329 0.837 0.249
Ta 0.825 0.828 0.130
Ta 0.146 0.476 0.893
Ta 0.159 0.495 0.130
Nb 0.478 0.140 0.885
Nb 0.498 0.163 0.373
Nb 0.158 0.499 0.366
V 0.122 0.471 0.659
V 0.837 0.787 0.660
V 0.447 0.743 0.499
Sb 0.840 0.843 0.367
Sb 0.492 0.161 0.129
Sb 0.812 0.807 0.892
O 0.153 0.491 0.007
O 0.820 0.314 0.887
O 0.311 0.313 0.887
O 0.475 0.131 0.776
O 0.866 0.327 0.635
O 0.352 0.407 0.627
O 0.224 0.550 0.489
O 0.163 0.011 0.366
O 0.682 0.015 0.360
O 0.819 0.827 0.248
O 0.155 0.992 0.129
O 0.658 0.992 0.128
O 0.818 0.812 0.009
O 0.481 0.644 0.885
O 0.979 0.644 0.883
O 0.149 0.478 0.763
O 0.544 0.733 0.611
O 0.008 0.655 0.642
O 0.782 0.846 0.484
O 0.847 0.346 0.371
O 0.341 0.353 0.368
O 0.498 0.175 0.245
O 0.830 0.330 0.127
O 0.323 0.329 0.126
O 0.486 0.152 0.010
O 0.139 0.972 0.887
O 0.650 0.973 0.889
O 0.791 0.793 0.763
O 0.995 0.968 0.639
O 0.298 0.867 0.505
O 0.518 0.193 0.480
O 0.486 0.697 0.381
O 0.978 0.668 0.367
O 0.175 0.509 0.248
O 0.490 0.660 0.127
O 0.992 0.660 0.128
K has 5 to 12 O at 2.53–3.22 Å (uncounted ones from 3.07); Ta has 6 O at 1.89–2.16 Å; Nb has 6 O at 1.79–2.14 Å; V has 4 or 5 O at 1.58–2.02 Å, not counting any longer bonds; Sb has 6 O at 1.94–2.15 Å.
By those neighbours, the K polyhedra share corners, edges and faces with one another and form a three-dimensional network; the Ta polyhedra share corners with one another and form chains; the Nb polyhedra share corners with one another and form isolated groups and chains; the V polyhedra share corners with one another and form isolated groups; no two Sb share an anion. All the bonds between cations and anions together form a three-dimensional network.
Volume 13.21 Å³/atom. Energy +26.3 meV/atom above DFT's lowest, where the learned potential had +18.7 above its own lowest of these.
On the final k-mesh, 5×3×2, the largest force is 0.013 eV/Å.
The gap is 2.21 eV, and direct to within 0.005 eV.
The valence top lies at k = (0.000, 0.333, 0.000) in the calculated cell's axes, and is 99% O p. Its inverse masses along x, y and z are 0.62, -0.03 and 0.01 per electron mass.
The conduction bottom lies at k = (0.000, 0.333, 0.500) in the calculated cell's axes, and is 78% V d and 15% O p. Its inverse masses along x, y and z are 0.06, 0.01 and 0.01 per electron mass.
The relaxation and the bands in r²SCAN+rVV10 took 10226 s on 16 CPU cores (AMD EPYC), not counting earlier runs of it.
In our DFT code, on that code's own k-mesh, r²SCAN without rVV10 gives a gap of 2.17 eV and the hybrid with 21.1% exact exchange 4.06 eV. That share is 1/ε∞, with ε∞ = 4.75 from r²SCAN's linear response for S10, since this one's own ε∞ wasn't calculated. Adding the shift gives 4.11 eV.

F3-273, an ordering of polymorph F3, has 60 atoms in the cell that was calculated.
Relaxed:
P1; a 5.617, b 8.877, c 16.848, α 92.3, β 90.5, γ 107.8
K 0.986 0.151 0.009
K 0.316 0.807 0.775
K 0.473 0.084 0.623
K 0.029 0.179 0.505
K 0.006 0.176 0.248
K 0.651 0.482 0.010
K 0.971 0.133 0.770
K 0.716 0.489 0.510
K 0.666 0.500 0.248
K 0.321 0.820 0.010
K 0.619 0.445 0.767
K 0.337 0.843 0.249
Ta 0.142 0.474 0.894
Ta 0.511 0.179 0.375
Ta 0.504 0.166 0.129
Nb 0.837 0.832 0.132
Nb 0.810 0.806 0.898
Nb 0.171 0.499 0.130
V 0.112 0.468 0.664
V 0.840 0.783 0.660
V 0.458 0.746 0.500
Sb 0.476 0.140 0.888
Sb 0.850 0.853 0.366
Sb 0.169 0.512 0.365
O 0.152 0.492 0.008
O 0.815 0.311 0.891
O 0.307 0.310 0.890
O 0.468 0.126 0.776
O 0.861 0.323 0.637
O 0.350 0.416 0.629
O 0.226 0.552 0.483
O 0.174 0.016 0.363
O 0.684 0.019 0.357
O 0.823 0.830 0.247
O 0.151 0.990 0.127
O 0.654 0.989 0.125
O 0.815 0.809 0.009
O 0.475 0.640 0.887
O 0.975 0.640 0.885
O 0.140 0.472 0.768
O 0.554 0.732 0.605
O 0.019 0.651 0.643
O 0.786 0.851 0.480
O 0.849 0.348 0.368
O 0.349 0.353 0.364
O 0.499 0.173 0.240
O 0.825 0.327 0.126
O 0.318 0.326 0.124
O 0.481 0.148 0.006
O 0.135 0.968 0.890
O 0.646 0.969 0.891
O 0.785 0.787 0.759
O 0.994 0.965 0.639
O 0.306 0.870 0.504
O 0.523 0.193 0.481
O 0.491 0.697 0.379
O 0.981 0.671 0.363
O 0.175 0.510 0.247
O 0.486 0.659 0.127
O 0.984 0.658 0.128
K has 5 to 12 O at 2.53–3.20 Å (uncounted ones from 3.14); Ta has 6 O at 1.80–2.26 Å; Nb has 5 or 6 O at 1.87–2.10 Å; V has 4 or 5 O at 1.58–2.08 Å, not counting any longer bonds; Sb has 6 O at 1.90–2.09 Å.
By those neighbours, the K polyhedra share corners, edges and faces with one another and form a three-dimensional network; the Ta polyhedra share corners with one another and form isolated groups; the Nb polyhedra share corners with one another and form chains; the V polyhedra share corners with one another and form isolated groups; the Sb polyhedra share corners with one another and form isolated groups and chains. All the bonds between cations and anions together form a three-dimensional network.
Volume 13.32 Å³/atom. Energy +31.3 meV/atom above DFT's lowest, where the learned potential had +23.5 above its own lowest of these.
On the final k-mesh, 5×3×2, the largest force is 0.030 eV/Å.
The gap is 2.01 eV, and the smallest direct one 2.05 eV.
The valence top lies at k = (0.000, 0.000, 0.000) in the calculated cell's axes, and is 95% O p. Its inverse masses along x, y and z are 0.64, 0.09 and 0.00 per electron mass.
The conduction bottom lies at k = (-0.400, 0.333, 0.000) in the calculated cell's axes, and is 75% V d, 17% O p and 3% Sb s. Its inverse masses along x, y and z are 0.08, 0.15 and 0.04 per electron mass.
The relaxation and the bands in r²SCAN+rVV10 took 14287 s on 16 CPU cores (Intel(R) Xeon(R) Processor), not counting earlier runs of it.
In our DFT code, on that code's own k-mesh, r²SCAN without rVV10 gives a gap of 2.02 eV and the hybrid with 21.1% exact exchange 3.94 eV. That share is 1/ε∞, with ε∞ = 4.75 from r²SCAN's linear response for S10, since this one's own ε∞ wasn't calculated. Adding the shift gives 3.93 eV.

F3-98, an ordering of polymorph F3, has 60 atoms in the cell that was calculated.
Relaxed:
P1; a 5.621, b 8.889, c 16.718, α 92.1, β 90.4, γ 108.0
K 0.986 0.152 0.009
K 0.319 0.809 0.772
K 0.476 0.085 0.622
K 0.024 0.172 0.506
K 0.000 0.170 0.248
K 0.651 0.482 0.009
K 0.976 0.138 0.769
K 0.712 0.491 0.509
K 0.662 0.497 0.249
K 0.320 0.819 0.010
K 0.623 0.446 0.765
K 0.331 0.838 0.250
Ta 0.825 0.827 0.131
Ta 0.145 0.475 0.893
Ta 0.812 0.808 0.895
Nb 0.501 0.166 0.373
Nb 0.161 0.501 0.366
Nb 0.160 0.494 0.130
V 0.118 0.471 0.661
V 0.839 0.786 0.660
V 0.453 0.745 0.499
Sb 0.479 0.141 0.888
Sb 0.843 0.845 0.367
Sb 0.492 0.161 0.128
O 0.155 0.494 0.007
O 0.817 0.312 0.890
O 0.310 0.311 0.890
O 0.473 0.128 0.774
O 0.863 0.327 0.635
O 0.350 0.412 0.627
O 0.227 0.553 0.487
O 0.166 0.013 0.365
O 0.685 0.017 0.360
O 0.822 0.830 0.247
O 0.156 0.992 0.127
O 0.659 0.993 0.126
O 0.817 0.809 0.009
O 0.479 0.642 0.886
O 0.978 0.642 0.884
O 0.144 0.475 0.765
O 0.549 0.733 0.609
O 0.015 0.654 0.642
O 0.788 0.848 0.484
O 0.849 0.348 0.370
O 0.344 0.354 0.366
O 0.500 0.175 0.244
O 0.829 0.329 0.126
O 0.325 0.329 0.124
O 0.485 0.150 0.007
O 0.139 0.971 0.890
O 0.648 0.972 0.891
O 0.791 0.791 0.762
O 0.995 0.968 0.639
O 0.305 0.870 0.504
O 0.520 0.194 0.479
O 0.491 0.699 0.380
O 0.984 0.671 0.365
O 0.176 0.509 0.247
O 0.493 0.661 0.127
O 0.992 0.661 0.129
K has 5 to 12 O at 2.55–3.25 Å (uncounted ones from 3.10); Ta has 6 O at 1.90–2.23 Å; Nb has 6 O at 1.78–2.17 Å; V has 4 or 5 O at 1.58–2.05 Å, not counting any longer bonds; Sb has 6 O at 1.89–2.04 Å.
By those neighbours, the K polyhedra share corners, edges and faces with one another and form a three-dimensional network; the Ta polyhedra share corners with one another and form chains; the Nb polyhedra share corners with one another and form chains; the V polyhedra share corners with one another and form isolated groups; the Sb polyhedra share corners with one another and form isolated groups. All the bonds between cations and anions together form a three-dimensional network.
Volume 13.23 Å³/atom. Energy +28.1 meV/atom above DFT's lowest, where the learned potential had +21.0 above its own lowest of these.
On the final k-mesh, 5×3×2, the largest force is 0.027 eV/Å.
The gap is 2.17 eV, and the smallest direct one 2.18 eV.
The valence top lies at k = (0.000, 0.000, 0.000) in the calculated cell's axes, and is 95% O p. Its inverse masses along x, y and z are 0.59, 0.06 and 0.00 per electron mass.
The conduction bottom lies at k = (0.000, 0.333, 0.500) in the calculated cell's axes, and is 78% V d and 15% O p. Its inverse masses along x, y and z are 0.09, 0.03 and 0.01 per electron mass.
The relaxation and the bands in r²SCAN+rVV10 took 26941 s on 16 CPU cores (AMD EPYC).
In our DFT code, on that code's own k-mesh, r²SCAN without rVV10 gives a gap of 2.17 eV and the hybrid with 21.1% exact exchange 4.09 eV. That share is 1/ε∞, with ε∞ = 4.75 from r²SCAN's linear response for S10, since this one's own ε∞ wasn't calculated. Adding the shift gives 4.09 eV.

S1, an ordered state of polymorph S14, has 40 atoms in the cell that was calculated.
Its relaxation, from the learned potential's structure, with the volume in Å³/atom, the pressure in GPa, the largest force in eV/Å and the energy in meV/atom above the last step's:
12.317 +1.21 0.346 +0.88
12.383 +0.12 0.084 +0.02
12.388 +0.01 0.028 0.00
Relaxed:
Pm; a 5.662, b 5.627, c 15.552, α 90.0, β 90.0, γ 90.0
K 1a 0.998 0.000 0.128
K 1a 0.003 0.000 0.874
K 1a 0.990 0.000 0.621
K 1a 0.985 0.000 0.382
K 1b 0.499 0.500 0.128
K 1b 0.503 0.500 0.874
K 1b 0.490 0.500 0.621
K 1b 0.486 0.500 0.382
Ta 1b 0.002 0.500 0.746
Ta 1a 0.503 0.000 0.001
Nb 1b 0.982 0.500 0.257
Nb 1a 0.482 0.000 0.256
V 1b 0.944 0.500 0.501
V 1a 0.442 0.000 0.501
Sb 1b 0.003 0.500 0.001
Sb 1a 0.502 0.000 0.746
O 2c 0.753 0.750 0.001
O 2c 0.753 0.749 0.746
O 2c 0.762 0.733 0.501
O 2c 0.758 0.750 0.256
O 1b 0.005 0.500 0.128
O 1b 0.004 0.500 0.874
O 1b 0.010 0.500 0.619
O 1b 0.012 0.500 0.383
O 2c 0.254 0.751 0.001
O 2c 0.252 0.750 0.746
O 2c 0.260 0.766 0.501
O 2c 0.259 0.751 0.256
O 1a 0.506 0.000 0.128
O 1a 0.503 0.000 0.873
O 1a 0.515 0.000 0.618
O 1a 0.511 0.000 0.385
K has 12 O at 2.68–2.98 Å; Ta has 6 O at 1.98–2.00 Å; Nb has 6 O at 1.89–2.11 Å; V has 4 O at 1.67–1.88 Å; Sb has 6 O at 1.98–2.00 Å.
By those neighbours, the K polyhedra share corners and faces with one another and form a three-dimensional network; no two Ta share an anion; the Nb polyhedra share corners with one another and form sheets; no two V share an anion; no two Sb share an anion. All the bonds between cations and anions together form a three-dimensional network.

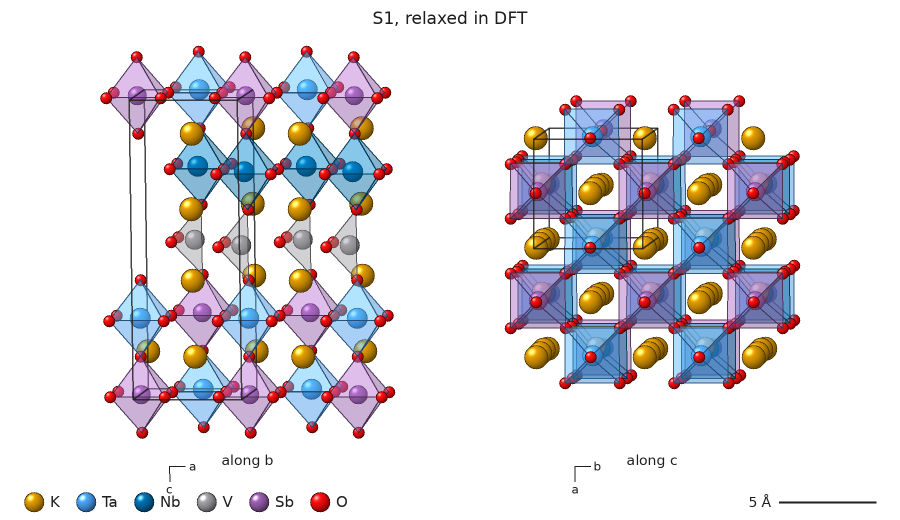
S1, relaxed in DFT, seen along b (left) and along c (right), with its conventional cell outlined. Polyhedra are drawn round Ta, Nb, V and Sb, and the bonds of K are left out.

Volume 12.39 Å³/atom. Energy +1.0 meV/atom above DFT's lowest, where the learned potential had 0.0 above its own lowest of these.
On the final k-mesh, 4×4×2, the largest force is 0.049 eV/Å.
The gap is 2.50 eV, and the smallest direct one 2.54 eV.
The valence top lies at k = (0.000, 0.000, 0.000) in the calculated cell's axes, and is 100% O p. Its inverse masses along x, y and z are 0.41, 0.72 and 0.93 per electron mass.
The conduction bottom lies at k = (0.500, 0.500, 0.500) in the calculated cell's axes, and is 54% V d, 16% O p, 12% Nb d, 6% Sb s and 5% Ta d. Its inverse masses along x, y and z are 0.84, 0.85 and 0.47 per electron mass.
The relaxation and the bands in r²SCAN+rVV10 took 6292 s on 16 CPU cores (Intel(R) Xeon(R) Processor).
In our DFT code, on that code's own k-mesh, r²SCAN without rVV10 gives a gap of 2.56 eV and the hybrid with 21.1% exact exchange 4.26 eV. That share is 1/ε∞, with ε∞ = 4.75 from r²SCAN's linear response for S10, since this one's own ε∞ wasn't calculated. Adding the shift gives 4.21 eV.
The density of states per eV and atom, smeared by 0.1 eV, against the energy in eV from the valence top. An orbital's share counts only what lies in the atoms' spheres. Energies with no states are left out. Columns: total, O p, K s, K d, V d, Nb d, Sb p, Ta d.
-8.0: 0.04 0.01 0.00 0.00 0.00 0.00 0.00 0.00
-6.2: 0.01 0.00 0.00 0.00 0.00 0.00 0.00 0.00
-6.0: 0.15 0.08 0.00 0.00 0.00 0.00 0.02 0.02
-5.8: 0.16 0.09 0.00 0.00 0.00 0.00 0.02 0.02
-5.6: 0.34 0.18 0.00 0.00 0.01 0.01 0.04 0.02
-5.4: 0.45 0.25 0.00 0.00 0.00 0.02 0.05 0.04
-5.2: 0.27 0.15 0.00 0.00 0.00 0.02 0.03 0.01
-5.0: 0.17 0.09 0.00 0.00 0.01 0.02 0.00 0.00
-4.8: 0.32 0.18 0.00 0.00 0.04 0.02 0.00 0.00
-4.6: 0.39 0.21 0.00 0.00 0.05 0.01 0.02 0.00
-4.4: 0.37 0.20 0.00 0.00 0.03 0.01 0.02 0.00
-4.2: 0.48 0.25 0.01 0.00 0.04 0.02 0.01 0.01
-4.0: 0.59 0.31 0.01 0.00 0.04 0.03 0.00 0.02
-3.8: 0.58 0.30 0.01 0.00 0.04 0.02 0.00 0.02
-3.6: 0.68 0.36 0.01 0.00 0.05 0.02 0.00 0.03
-3.4: 0.73 0.39 0.01 0.00 0.04 0.02 0.00 0.04
-3.2: 0.91 0.49 0.01 0.01 0.04 0.03 0.00 0.05
-3.0: 0.84 0.47 0.00 0.01 0.04 0.02 0.00 0.04
-2.8: 0.72 0.42 0.00 0.01 0.03 0.02 0.00 0.03
-2.6: 0.67 0.41 0.00 0.01 0.02 0.02 0.00 0.01
-2.4: 0.48 0.30 0.00 0.00 0.01 0.01 0.00 0.01
-2.2: 0.57 0.36 0.01 0.00 0.01 0.01 0.00 0.00
-2.0: 0.53 0.34 0.00 0.00 0.01 0.01 0.00 0.00
-1.8: 0.67 0.44 0.00 0.01 0.01 0.01 0.00 0.00
-1.6: 0.89 0.60 0.00 0.01 0.01 0.00 0.00 0.01
-1.4: 0.87 0.60 0.00 0.01 0.01 0.00 0.00 0.01
-1.2: 1.26 0.90 0.00 0.01 0.01 0.01 0.00 0.00
-1.0: 1.12 0.82 0.00 0.01 0.01 0.00 0.00 0.00
-0.8: 0.64 0.48 0.00 0.01 0.00 0.00 0.00 0.00
-0.6: 0.73 0.55 0.00 0.01 0.00 0.00 0.00 0.00
-0.4: 0.39 0.30 0.00 0.00 0.00 0.00 0.00 0.00
-0.2: 0.40 0.32 0.00 0.00 0.00 0.00 0.00 0.00
0.0: 0.12 0.10 0.00 0.00 0.00 0.00 0.00 0.00
2.4: 0.04 0.01 0.00 0.00 0.02 0.01 0.00 0.00
2.6: 0.24 0.04 0.00 0.00 0.12 0.03 0.00 0.00
2.8: 0.36 0.06 0.00 0.00 0.21 0.02 0.00 0.01
3.0: 0.48 0.08 0.00 0.00 0.29 0.03 0.00 0.01
3.2: 0.40 0.07 0.00 0.00 0.24 0.03 0.00 0.00
3.4: 0.16 0.03 0.00 0.00 0.06 0.04 0.00 0.01
3.6: 0.25 0.04 0.00 0.00 0.04 0.09 0.00 0.01
3.8: 0.13 0.02 0.00 0.00 0.02 0.04 0.00 0.01
4.0: 0.13 0.02 0.00 0.00 0.01 0.04 0.00 0.02
4.2: 0.34 0.07 0.00 0.00 0.04 0.08 0.00 0.04
4.4: 0.40 0.08 0.00 0.00 0.05 0.07 0.00 0.08
4.6: 0.52 0.10 0.00 0.00 0.05 0.08 0.00 0.16
4.8: 0.60 0.12 0.00 0.00 0.06 0.08 0.00 0.22
5.0: 0.54 0.11 0.00 0.00 0.05 0.08 0.00 0.20
5.2: 0.48 0.10 0.00 0.00 0.03 0.11 0.00 0.15
5.4: 0.28 0.06 0.00 0.00 0.03 0.06 0.00 0.08
5.6: 0.14 0.03 0.00 0.00 0.06 0.01 0.00 0.01
5.8: 0.11 0.03 0.00 0.00 0.05 0.01 0.00 0.00
6.0: 0.12 0.03 0.00 0.00 0.05 0.01 0.00 0.00
6.2: 0.14 0.03 0.00 0.00 0.06 0.02 0.00 0.00
6.4: 0.10 0.03 0.00 0.00 0.05 0.00 0.00 0.00
6.6: 0.04 0.01 0.00 0.00 0.02 0.00 0.00 0.00
6.8: 0.05 0.01 0.00 0.00 0.01 0.02 0.00 0.00
7.0: 0.08 0.01 0.00 0.00 0.00 0.05 0.00 0.00
7.2: 0.04 0.00 0.00 0.00 0.00 0.03 0.00 0.00
7.4: 0.03 0.00 0.00 0.00 0.00 0.01 0.00 0.00
7.6: 0.10 0.01 0.00 0.00 0.00 0.05 0.00 0.01
7.8: 0.15 0.02 0.00 0.00 0.00 0.04 0.02 0.03
8.0: 0.12 0.01 0.01 0.00 0.00 0.01 0.03 0.03
8.2: 0.10 0.01 0.00 0.00 0.00 0.01 0.02 0.02
8.4: 0.19 0.02 0.02 0.01 0.00 0.02 0.03 0.03
8.6: 0.25 0.03 0.03 0.02 0.00 0.03 0.03 0.03
8.8: 0.24 0.03 0.02 0.03 0.00 0.02 0.03 0.03
9.0: 0.27 0.03 0.03 0.04 0.00 0.02 0.03 0.03
9.2: 0.36 0.04 0.04 0.08 0.00 0.03 0.03 0.01
9.4: 0.33 0.04 0.04 0.07 0.00 0.02 0.02 0.01
9.6: 0.34 0.03 0.04 0.09 0.00 0.01 0.02 0.01
9.8: 0.36 0.04 0.05 0.12 0.00 0.01 0.01 0.00
10.0: 0.53 0.06 0.06 0.18 0.00 0.01 0.02 0.01
10.2: 0.49 0.05 0.05 0.19 0.00 0.01 0.01 0.01

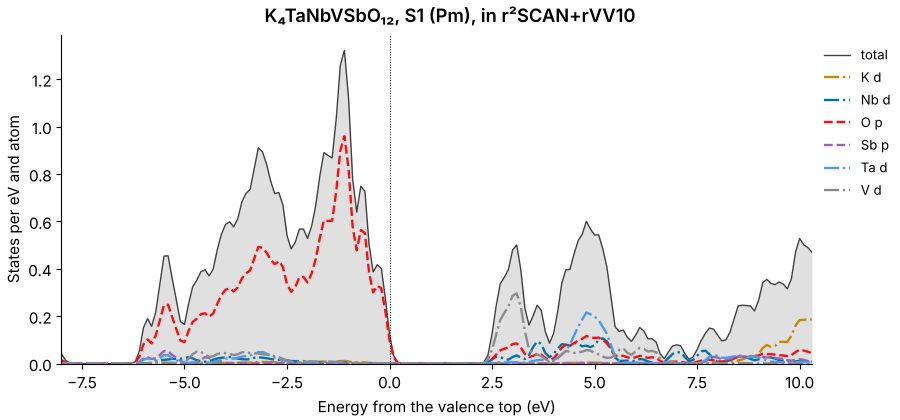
Density of states of S1, smeared by 0.1 eV. The gap on the k-mesh is 2.50 eV. The valence top has most weight on O p, and the conduction bottom on V d. No bands along a path were calculated for this cell of 40 atoms.

S10, an ordered state of polymorph S14, has 60 atoms in the cell that was calculated.
Its relaxation, from the learned potential's structure, with the volume in Å³/atom, the pressure in GPa, the largest force in eV/Å and the energy in meV/atom above the last step's:
12.277 +1.26 0.353 +1.00
12.349 +0.06 0.118 +0.06
12.351 -0.04 0.057 +0.02
12.347 +0.05 0.021 0.00
Relaxed:
P1; a 5.649, b 8.884, c 15.571, α 90.0, β 90.0, γ 108.5
K 0.016 0.844 0.001
K 0.671 0.178 0.748
K 0.004 0.845 0.508
K 0.016 0.845 0.256
K 0.349 0.511 0.000
K 0.004 0.844 0.748
K 0.337 0.511 0.508
K 0.350 0.511 0.255
K 0.684 0.178 0.001
K 0.337 0.511 0.748
K 0.669 0.177 0.508
K 0.682 0.177 0.256
Ta 0.515 0.845 0.873
Ta 0.183 0.177 0.128
Ta 0.850 0.512 0.128
Nb 0.179 0.178 0.383
Nb 0.848 0.511 0.873
Nb 0.512 0.843 0.383
V 0.460 0.844 0.628
V 0.790 0.511 0.627
V 0.123 0.177 0.629
Sb 0.517 0.844 0.128
Sb 0.182 0.178 0.873
Sb 0.848 0.511 0.383
O 0.851 0.511 0.001
O 0.184 0.679 0.873
O 0.683 0.677 0.873
O 0.524 0.844 0.746
O 0.199 0.689 0.628
O 0.686 0.668 0.628
O 0.862 0.511 0.511
O 0.852 0.013 0.383
O 0.350 0.010 0.383
O 0.184 0.178 0.255
O 0.850 0.011 0.128
O 0.350 0.011 0.128
O 0.184 0.178 0.000
O 0.516 0.345 0.873
O 0.016 0.344 0.873
O 0.857 0.512 0.745
O 0.529 0.356 0.628
O 0.017 0.333 0.628
O 0.190 0.177 0.511
O 0.182 0.677 0.383
O 0.684 0.677 0.383
O 0.518 0.845 0.255
O 0.184 0.678 0.128
O 0.683 0.678 0.128
O 0.517 0.844 0.000
O 0.850 0.011 0.873
O 0.349 0.011 0.873
O 0.195 0.177 0.745
O 0.862 0.021 0.628
O 0.354 0.000 0.628
O 0.524 0.845 0.510
O 0.517 0.345 0.383
O 0.015 0.344 0.383
O 0.850 0.510 0.256
O 0.517 0.344 0.128
O 0.017 0.344 0.128
K has 12 O at 2.68–2.96 Å; Ta has 6 O at 1.98–2.01 Å; Nb has 6 O at 1.96–2.03 Å; V has 4 O at 1.67–1.88 Å; Sb has 6 O at 1.98–2.00 Å.
By those neighbours, the K polyhedra share corners and faces with one another and form a three-dimensional network; the Ta polyhedra share corners with one another and form isolated groups and chains; the Nb polyhedra share corners with one another and form isolated groups and chains; no two V share an anion; no two Sb share an anion. All the bonds between cations and anions together form a three-dimensional network.

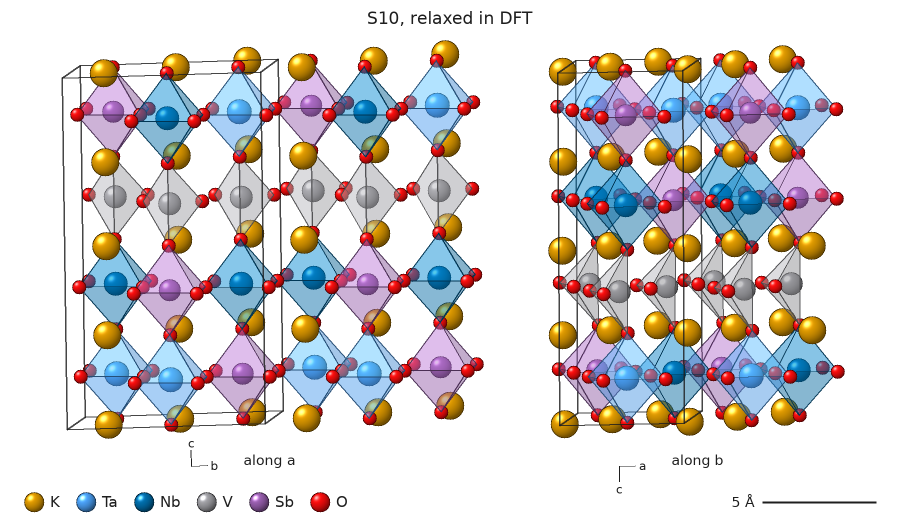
S10, relaxed in DFT, seen along a (left) and along b (right), with its conventional cell outlined. Polyhedra are drawn round Ta, Nb, V and Sb, and the bonds of K are left out.

Volume 12.35 Å³/atom. Energy 0.0 meV/atom above DFT's lowest, where the learned potential had +0.9 above its own lowest of these.
On the final k-mesh, 5×3×2, the largest force is 0.030 eV/Å.
The gap is 2.56 eV, and the smallest direct one 2.59 eV.
The valence top lies at k = (-0.200, 0.333, 0.000) in the calculated cell's axes, and is 100% O p. Its inverse masses along x, y and z are 0.51, 0.48 and 0.82 per electron mass.
The conduction bottom lies at k = (0.000, 0.000, 0.000) in the calculated cell's axes, and is 56% V d, 17% O p, 17% Nb d and 5% Ta d. Its inverse masses along x, y and z are 0.62, 0.35 and 0.76 per electron mass.
The relaxation and the bands in r²SCAN+rVV10 took 9682 s on 16 CPU cores (AMD EPYC).
In our DFT code, on that code's own k-mesh, r²SCAN without rVV10 gives a gap of 2.55 eV and the hybrid with 21.1% exact exchange 4.29 eV. That share is 1/ε∞, with ε∞ = 4.75 from r²SCAN's linear response for this state. Adding the shift gives 4.30 eV.
The density of states per eV and atom, smeared by 0.1 eV, against the energy in eV from the valence top. An orbital's share counts only what lies in the atoms' spheres. Energies with no states are left out. Columns: total, O p, K s, K d, V d, Nb d, Sb p, Ta d.
-6.0: 0.02 0.01 0.00 0.00 0.00 0.00 0.00 0.00
-5.8: 0.30 0.16 0.00 0.00 0.00 0.02 0.03 0.02
-5.6: 0.48 0.26 0.00 0.00 0.01 0.03 0.05 0.03
-5.4: 0.40 0.22 0.00 0.00 0.01 0.01 0.05 0.03
-5.2: 0.24 0.13 0.00 0.00 0.00 0.01 0.03 0.01
-5.0: 0.13 0.07 0.00 0.00 0.01 0.01 0.01 0.00
-4.8: 0.29 0.16 0.00 0.00 0.04 0.01 0.00 0.01
-4.6: 0.29 0.16 0.00 0.00 0.04 0.01 0.00 0.01
-4.4: 0.39 0.21 0.00 0.00 0.03 0.02 0.01 0.02
-4.2: 0.47 0.25 0.01 0.00 0.04 0.02 0.01 0.01
-4.0: 0.58 0.30 0.01 0.00 0.04 0.02 0.01 0.02
-3.8: 0.67 0.35 0.01 0.00 0.04 0.02 0.00 0.03
-3.6: 0.68 0.36 0.01 0.00 0.04 0.02 0.01 0.03
-3.4: 0.83 0.45 0.01 0.01 0.05 0.02 0.01 0.03
-3.2: 0.75 0.41 0.01 0.01 0.04 0.02 0.01 0.03
-3.0: 0.73 0.41 0.00 0.01 0.03 0.02 0.00 0.03
-2.8: 0.82 0.47 0.01 0.01 0.03 0.02 0.00 0.03
-2.6: 0.74 0.44 0.00 0.01 0.02 0.02 0.00 0.02
-2.4: 0.58 0.36 0.00 0.00 0.01 0.01 0.00 0.01
-2.2: 0.56 0.36 0.00 0.00 0.01 0.01 0.00 0.01
-2.0: 0.47 0.31 0.00 0.00 0.01 0.00 0.00 0.00
-1.8: 0.58 0.38 0.01 0.01 0.01 0.00 0.00 0.00
-1.6: 0.84 0.57 0.01 0.01 0.01 0.00 0.00 0.01
-1.4: 0.94 0.65 0.00 0.01 0.01 0.00 0.00 0.01
-1.2: 1.12 0.80 0.00 0.01 0.01 0.00 0.00 0.00
-1.0: 1.18 0.86 0.00 0.01 0.01 0.00 0.00 0.00
-0.8: 0.76 0.57 0.00 0.01 0.00 0.00 0.00 0.00
-0.6: 0.65 0.49 0.00 0.00 0.00 0.00 0.00 0.00
-0.4: 0.43 0.33 0.00 0.00 0.00 0.00 0.00 0.00
-0.2: 0.41 0.33 0.00 0.00 0.00 0.00 0.00 0.00
0.0: 0.17 0.13 0.00 0.00 0.00 0.00 0.00 0.00
0.2: 0.01 0.01 0.00 0.00 0.00 0.00 0.00 0.00
2.4: 0.02 0.00 0.00 0.00 0.01 0.00 0.00 0.00
2.6: 0.29 0.05 0.00 0.00 0.16 0.02 0.00 0.01
2.8: 0.36 0.06 0.00 0.00 0.21 0.02 0.00 0.00
3.0: 0.42 0.07 0.00 0.00 0.25 0.03 0.00 0.00
3.2: 0.42 0.07 0.00 0.00 0.24 0.03 0.00 0.01
3.4: 0.17 0.03 0.00 0.00 0.05 0.05 0.00 0.01
3.6: 0.30 0.04 0.00 0.00 0.04 0.10 0.00 0.04
3.8: 0.31 0.05 0.00 0.00 0.04 0.11 0.00 0.05
4.0: 0.24 0.04 0.00 0.00 0.02 0.08 0.00 0.04
4.2: 0.29 0.06 0.00 0.00 0.03 0.07 0.00 0.04
4.4: 0.45 0.09 0.00 0.00 0.06 0.12 0.00 0.05
4.6: 0.38 0.08 0.00 0.00 0.06 0.09 0.00 0.04
4.8: 0.36 0.08 0.00 0.00 0.04 0.08 0.00 0.07
5.0: 0.34 0.07 0.00 0.00 0.04 0.05 0.00 0.11
5.2: 0.40 0.08 0.00 0.00 0.04 0.04 0.00 0.16
5.4: 0.33 0.06 0.00 0.00 0.04 0.02 0.00 0.13
5.6: 0.36 0.07 0.00 0.00 0.03 0.01 0.00 0.18
5.8: 0.17 0.04 0.00 0.00 0.05 0.01 0.00 0.04
6.0: 0.12 0.03 0.00 0.00 0.06 0.01 0.00 0.01
6.2: 0.14 0.03 0.00 0.00 0.07 0.01 0.00 0.00
6.4: 0.07 0.02 0.00 0.00 0.04 0.00 0.00 0.00
6.6: 0.05 0.01 0.00 0.00 0.02 0.00 0.00 0.00
6.8: 0.04 0.01 0.00 0.00 0.01 0.01 0.00 0.00
7.0: 0.03 0.00 0.00 0.00 0.00 0.02 0.00 0.00
7.2: 0.07 0.01 0.00 0.00 0.00 0.04 0.01 0.01
7.4: 0.07 0.01 0.00 0.00 0.00 0.03 0.01 0.01
7.6: 0.10 0.01 0.00 0.00 0.00 0.04 0.01 0.01
7.8: 0.16 0.02 0.00 0.00 0.00 0.05 0.01 0.03
8.0: 0.17 0.02 0.00 0.00 0.00 0.05 0.02 0.04
8.2: 0.12 0.02 0.01 0.00 0.00 0.03 0.01 0.02
8.4: 0.15 0.02 0.02 0.00 0.00 0.03 0.02 0.02
8.6: 0.19 0.02 0.02 0.01 0.00 0.03 0.02 0.03
8.8: 0.20 0.02 0.02 0.02 0.00 0.02 0.02 0.02
9.0: 0.28 0.03 0.03 0.05 0.00 0.02 0.02 0.02
9.2: 0.29 0.03 0.03 0.07 0.00 0.01 0.02 0.02
9.4: 0.27 0.03 0.03 0.06 0.00 0.01 0.02 0.01
9.6: 0.38 0.04 0.04 0.10 0.00 0.01 0.03 0.01
9.8: 0.47 0.05 0.05 0.15 0.00 0.01 0.02 0.01
10.0: 0.45 0.05 0.06 0.14 0.00 0.01 0.02 0.01

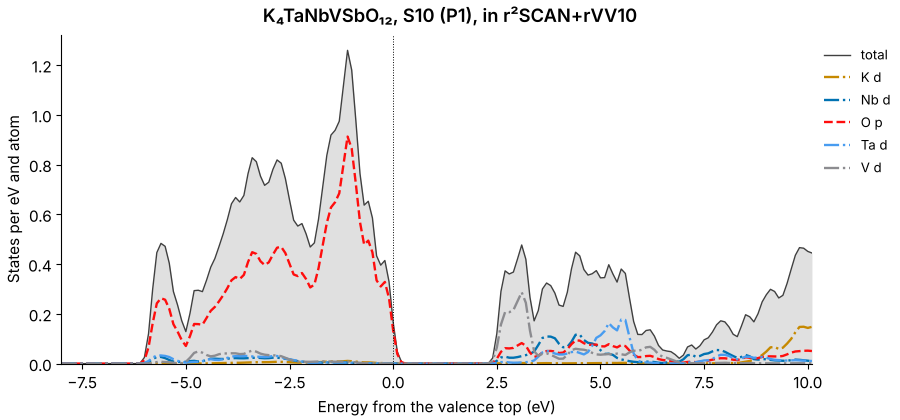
Density of states of S10, smeared by 0.1 eV. The gap on the k-mesh is 2.56 eV. The valence top has most weight on O p, and the conduction bottom on V d. No bands along a path were calculated for this cell of 60 atoms.

S14, an ordered state, has 60 atoms in the cell that was calculated.
Its relaxation, from the learned potential's structure, with the volume in Å³/atom, the pressure in GPa, the largest force in eV/Å and the energy in meV/atom above the last step's:
12.274 +1.27 0.424 +0.94
12.348 +0.03 0.102 +0.05
12.348 +0.04 0.039 0.00
Relaxed:
Cm; a 16.944, b 5.617, c 15.570, α 90.0, β 90.0, γ 90.0
K 2a 0.003 0.000 0.004
K 2a 0.499 0.500 0.256
K 2a 0.498 0.500 0.497
K 2a 0.170 0.500 0.749
K 2a 0.336 0.000 0.004
K 2a 0.332 0.000 0.257
K 2a 0.332 0.000 0.496
K 2a 0.002 0.000 0.749
K 2a 0.169 0.500 0.004
K 2a 0.165 0.500 0.256
K 2a 0.165 0.500 0.496
K 2a 0.336 0.000 0.749
Ta 2a 0.336 0.500 0.876
Ta 2a 0.169 0.000 0.876
Ta 2a 0.003 0.500 0.622
Nb 2a 0.335 0.500 0.621
Nb 2a 0.169 0.000 0.131
Nb 2a 0.001 0.500 0.132
V 2a 0.317 0.500 0.375
V 2a 0.149 0.000 0.377
V 2a 0.484 0.000 0.377
Sb 2a 0.335 0.500 0.131
Sb 2a 0.169 0.000 0.621
Sb 2a 0.003 0.500 0.877
O 2a 0.336 0.500 0.004
O 4b 0.253 0.251 0.132
O 2a 0.340 0.500 0.259
O 4b 0.256 0.267 0.376
O 2a 0.339 0.500 0.494
O 4b 0.253 0.250 0.622
O 2a 0.336 0.500 0.749
O 4b 0.253 0.250 0.876
O 2a 0.170 0.000 0.004
O 4b 0.086 0.752 0.131
O 2a 0.171 0.000 0.260
O 4b 0.088 0.765 0.377
O 2a 0.173 0.000 0.494
O 4b 0.086 0.751 0.621
O 2a 0.170 0.000 0.749
O 4b 0.086 0.750 0.876
O 2a 0.003 0.500 0.004
O 4b 0.419 0.750 0.131
O 2a 0.005 0.500 0.258
O 4b 0.423 0.767 0.377
O 2a 0.005 0.500 0.494
O 4b 0.419 0.751 0.622
O 2a 0.003 0.500 0.749
O 4b 0.420 0.751 0.877
K has 12 O at 2.69–2.98 Å; Ta has 6 O at 1.98–2.00 Å; Nb has 6 O at 1.96–2.02 Å; V has 4 O at 1.67–1.90 Å; Sb has 6 O at 1.98–2.00 Å.
By those neighbours, the K polyhedra share corners and faces with one another and form a three-dimensional network; the Ta polyhedra share corners with one another and form isolated groups and chains; the Nb polyhedra share corners with one another and form isolated groups and chains; no two V share an anion; no two Sb share an anion. All the bonds between cations and anions together form a three-dimensional network.

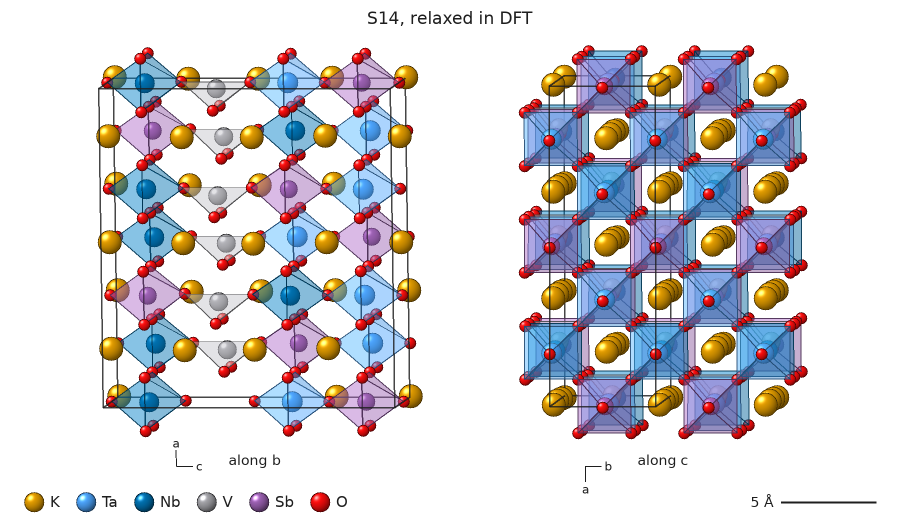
S14, relaxed in DFT, seen along b (left) and along c (right), with its conventional cell outlined. Polyhedra are drawn round Ta, Nb, V and Sb, and the bonds of K are left out.

Volume 12.35 Å³/atom. Energy 0.0 meV/atom above DFT's lowest, where the learned potential had +1.0 above its own lowest of these.
On the final k-mesh, 5×3×2, the largest force is 0.044 eV/Å.
The gap is 2.57 eV, and the smallest direct one 2.59 eV.
The valence top lies at k = (0.000, 0.333, 0.000) in the calculated cell's axes, and is 100% O p. Its inverse masses along x, y and z are 0.43, -0.56 and 0.82 per electron mass.
The conduction bottom lies at k = (0.000, 0.000, 0.000) in the calculated cell's axes, and is 57% V d, 18% O p, 16% Nb d and 5% Ta d. Its inverse masses along x, y and z are 0.60, 0.34 and 0.73 per electron mass.
The relaxation and the bands in r²SCAN+rVV10 took 11269 s on 16 CPU cores (Intel(R) Xeon(R) Processor).
In our DFT code, on that code's own k-mesh, r²SCAN without rVV10 gives a gap of 2.56 eV and the hybrid with 21.1% exact exchange 4.30 eV. That share is 1/ε∞, with ε∞ = 4.75 from r²SCAN's linear response for S10, since this one's own ε∞ wasn't calculated. Adding the shift gives 4.32 eV.
The density of states per eV and atom, smeared by 0.1 eV, against the energy in eV from the valence top. An orbital's share counts only what lies in the atoms' spheres. Energies with no states are left out. Columns: total, O p, K s, K d, V d, Nb d, Sb p, Ta d.
-6.0: 0.02 0.01 0.00 0.00 0.00 0.00 0.00 0.00
-5.8: 0.29 0.16 0.00 0.00 0.00 0.02 0.03 0.02
-5.6: 0.48 0.26 0.00 0.00 0.01 0.03 0.05 0.03
-5.4: 0.41 0.23 0.00 0.00 0.01 0.01 0.05 0.03
-5.2: 0.23 0.13 0.00 0.00 0.00 0.01 0.03 0.01
-5.0: 0.13 0.07 0.00 0.00 0.01 0.01 0.01 0.00
-4.8: 0.30 0.16 0.00 0.00 0.04 0.01 0.00 0.01
-4.6: 0.27 0.15 0.00 0.00 0.04 0.01 0.00 0.01
-4.4: 0.41 0.22 0.00 0.00 0.03 0.02 0.01 0.02
-4.2: 0.46 0.25 0.01 0.00 0.04 0.02 0.01 0.01
-4.0: 0.56 0.29 0.01 0.00 0.04 0.02 0.01 0.02
-3.8: 0.68 0.35 0.01 0.00 0.04 0.02 0.00 0.03
-3.6: 0.69 0.36 0.01 0.00 0.04 0.02 0.01 0.03
-3.4: 0.79 0.43 0.01 0.00 0.05 0.02 0.01 0.03
-3.2: 0.79 0.43 0.01 0.01 0.04 0.02 0.01 0.03
-3.0: 0.73 0.41 0.00 0.01 0.03 0.02 0.00 0.03
-2.8: 0.80 0.46 0.01 0.01 0.03 0.02 0.00 0.03
-2.6: 0.74 0.44 0.00 0.01 0.02 0.02 0.00 0.02
-2.4: 0.58 0.36 0.00 0.00 0.01 0.01 0.00 0.01
-2.2: 0.57 0.37 0.00 0.00 0.01 0.01 0.00 0.01
-2.0: 0.46 0.30 0.00 0.00 0.01 0.00 0.00 0.00
-1.8: 0.59 0.39 0.00 0.01 0.01 0.00 0.00 0.00
-1.6: 0.81 0.55 0.00 0.01 0.01 0.00 0.00 0.01
-1.4: 0.94 0.65 0.00 0.01 0.01 0.00 0.00 0.01
-1.2: 1.13 0.80 0.00 0.01 0.01 0.00 0.00 0.00
-1.0: 1.18 0.86 0.00 0.01 0.01 0.00 0.00 0.00
-0.8: 0.77 0.57 0.00 0.01 0.00 0.00 0.00 0.00
-0.6: 0.65 0.49 0.00 0.00 0.00 0.00 0.00 0.00
-0.4: 0.44 0.34 0.00 0.00 0.00 0.00 0.00 0.00
-0.2: 0.42 0.33 0.00 0.00 0.00 0.00 0.00 0.00
0.0: 0.17 0.14 0.00 0.00 0.00 0.00 0.00 0.00
0.2: 0.01 0.01 0.00 0.00 0.00 0.00 0.00 0.00
2.4: 0.02 0.00 0.00 0.00 0.01 0.00 0.00 0.00
2.6: 0.29 0.05 0.00 0.00 0.16 0.02 0.00 0.01
2.8: 0.35 0.06 0.00 0.00 0.20 0.02 0.00 0.00
3.0: 0.43 0.07 0.00 0.00 0.25 0.03 0.00 0.00
3.2: 0.42 0.07 0.00 0.00 0.24 0.03 0.00 0.01
3.4: 0.17 0.03 0.00 0.00 0.05 0.05 0.00 0.01
3.6: 0.29 0.04 0.00 0.00 0.04 0.10 0.00 0.04
3.8: 0.32 0.05 0.00 0.00 0.04 0.11 0.00 0.05
4.0: 0.24 0.04 0.00 0.00 0.02 0.08 0.00 0.04
4.2: 0.29 0.06 0.00 0.00 0.03 0.07 0.00 0.04
4.4: 0.42 0.09 0.00 0.00 0.06 0.11 0.00 0.05
4.6: 0.39 0.08 0.00 0.00 0.06 0.10 0.00 0.04
4.8: 0.34 0.07 0.00 0.00 0.04 0.08 0.00 0.06
5.0: 0.35 0.07 0.00 0.00 0.03 0.06 0.00 0.12
5.2: 0.41 0.08 0.00 0.00 0.04 0.04 0.00 0.16
5.4: 0.33 0.06 0.00 0.00 0.04 0.02 0.00 0.13
5.6: 0.37 0.07 0.00 0.00 0.03 0.01 0.00 0.18
5.8: 0.17 0.04 0.00 0.00 0.05 0.01 0.00 0.04
6.0: 0.11 0.02 0.00 0.00 0.05 0.01 0.00 0.01
6.2: 0.14 0.03 0.00 0.00 0.07 0.01 0.00 0.00
6.4: 0.07 0.02 0.00 0.00 0.04 0.00 0.00 0.00
6.6: 0.05 0.01 0.00 0.00 0.02 0.01 0.00 0.00
6.8: 0.03 0.01 0.00 0.00 0.01 0.01 0.00 0.00
7.0: 0.03 0.00 0.00 0.00 0.00 0.02 0.00 0.00
7.2: 0.08 0.01 0.00 0.00 0.00 0.04 0.01 0.01
7.4: 0.07 0.01 0.00 0.00 0.00 0.03 0.01 0.01
7.6: 0.10 0.01 0.00 0.00 0.00 0.04 0.01 0.01
7.8: 0.16 0.02 0.00 0.00 0.00 0.05 0.01 0.03
8.0: 0.16 0.02 0.00 0.00 0.00 0.05 0.01 0.03
8.2: 0.12 0.02 0.01 0.00 0.00 0.03 0.01 0.02
8.4: 0.16 0.02 0.02 0.01 0.00 0.03 0.02 0.02
8.6: 0.18 0.02 0.02 0.01 0.00 0.03 0.02 0.03
8.8: 0.19 0.02 0.02 0.02 0.00 0.01 0.02 0.02
9.0: 0.28 0.03 0.03 0.05 0.00 0.02 0.02 0.03
9.2: 0.30 0.03 0.03 0.07 0.00 0.01 0.02 0.02
9.4: 0.27 0.03 0.03 0.06 0.00 0.01 0.02 0.01
9.6: 0.37 0.04 0.04 0.10 0.00 0.01 0.02 0.01
9.8: 0.46 0.05 0.05 0.15 0.00 0.01 0.02 0.01
10.0: 0.45 0.05 0.06 0.14 0.00 0.01 0.02 0.01
10.2: 0.44 0.05 0.05 0.16 0.00 0.01 0.01 0.01

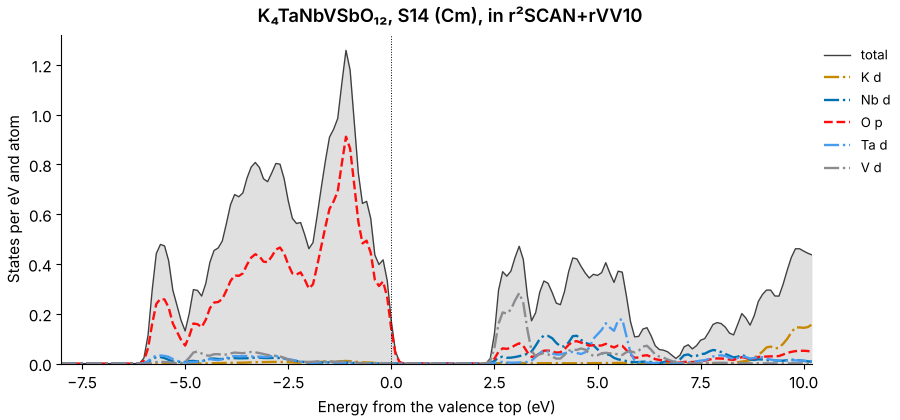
Density of states of S14, smeared by 0.1 eV. The gap on the k-mesh is 2.57 eV. The valence top has most weight on O p, and the conduction bottom on V d. No bands along a path were calculated for this cell of 60 atoms.

S1607, an ordered state, has 40 atoms in the cell that was calculated.
Relaxed:
Cm; a 11.654, b 5.792, c 15.347, α 90.0, β 90.1, γ 90.0
K 2a 0.829 0.000 0.872
K 2a 0.827 0.000 0.130
K 2a 0.819 0.000 0.385
K 2a 0.821 0.000 0.615
K 2a 0.579 0.500 0.873
K 2a 0.579 0.500 0.128
K 2a 0.572 0.500 0.377
K 2a 0.573 0.500 0.623
Ta 2a 0.583 0.000 0.255
Ta 2a 0.589 0.000 0.999
Nb 2a 0.819 0.500 0.257
Nb 2a 0.818 0.500 0.745
V 2a 0.791 0.500 0.501
V 2a 0.544 0.000 0.500
Sb 2a 0.822 0.500 0.001
Sb 2a 0.584 0.000 0.744
O 4b 0.701 0.253 0.001
O 4b 0.703 0.249 0.258
O 4b 0.703 0.273 0.500
O 4b 0.705 0.246 0.744
O 2a 0.812 0.500 0.873
O 2a 0.813 0.500 0.128
O 2a 0.820 0.500 0.382
O 2a 0.819 0.500 0.620
O 4b 0.953 0.723 0.001
O 4b 0.955 0.723 0.255
O 4b 0.952 0.724 0.501
O 4b 0.955 0.724 0.746
O 2a 0.595 0.000 0.872
O 2a 0.593 0.000 0.128
O 2a 0.589 0.000 0.387
O 2a 0.593 0.000 0.614
K has 11 O at 2.65–3.01 Å; Ta has 6 O at 1.95–2.04 Å; Nb has 6 O at 1.92–2.05 Å; V has 4 O at 1.67–1.86 Å; Sb has 6 O at 1.96–2.01 Å.
By those neighbours, the K polyhedra share corners, edges and faces with one another and form a three-dimensional network; the Ta polyhedra share corners with one another and form isolated groups; no two Nb share an anion; no two V share an anion; no two Sb share an anion. All the bonds between cations and anions together form a three-dimensional network.
Volume 12.95 Å³/atom. Energy +31.4 meV/atom above DFT's lowest, where the learned potential had +29.0 above its own lowest of these.
On the final k-mesh, 5×4×2, the largest force is 0.058 eV/Å.
The gap is 2.59 eV, and direct.
The valence top lies at k = (0.000, 0.500, 0.000) in the calculated cell's axes, and is 99% O p. Its inverse masses along x, y and z are 0.47, 0.14 and 0.83 per electron mass.
The conduction bottom lies at k = (0.000, 0.500, 0.000) in the calculated cell's axes, and is 83% V d and 12% O p. Its inverse masses along x, y and z are 0.62, 0.24 and 0.05 per electron mass.
The relaxation and the bands in r²SCAN+rVV10 took 5730 s on 16 CPU cores (AMD EPYC).
In our DFT code, on that code's own k-mesh, r²SCAN without rVV10 gives a gap of 2.71 eV and the hybrid with 21.1% exact exchange 4.55 eV. That share is 1/ε∞, with ε∞ = 4.75 from r²SCAN's linear response for S10, since this one's own ε∞ wasn't calculated. Adding the shift gives 4.42 eV.

S1735, an ordered state, has 20 atoms in the cell that was calculated.
Relaxed:
P1; a 5.319, b 7.318, c 7.482, α 89.0, β 85.9, γ 89.8
K 0.948 0.600 0.396
K 0.955 0.099 0.806
K 0.455 0.851 0.094
K 0.443 0.361 0.096
Ta 0.453 0.351 0.604
Nb 0.955 0.101 0.361
V 0.947 0.599 0.836
Sb 0.451 0.845 0.605
O 0.194 0.425 0.795
O 0.686 0.917 0.398
O 0.689 0.286 0.399
O 0.440 0.600 0.497
O 0.051 0.102 0.128
O 0.203 0.772 0.806
O 0.734 0.777 0.753
O 0.177 0.281 0.456
O 0.878 0.593 0.054
O 0.723 0.428 0.752
O 0.171 0.915 0.460
O 0.467 0.096 0.706
K has 6 to 9 O at 2.50–3.13 Å (uncounted ones from 3.08); Ta has 6 O at 1.96–2.01 Å; Nb has 5 O at 1.78–1.97 Å, not counting any longer bonds; V has 5 O at 1.64–1.88 Å, not counting any longer bonds; Sb has 6 O at 1.96–2.01 Å.
By those neighbours, the K polyhedra share corners and edges with one another and form a three-dimensional network; no two Ta share an anion; no two Nb share an anion; no two V share an anion; no two Sb share an anion. All the bonds between cations and anions together form a three-dimensional network.
Volume 14.52 Å³/atom. Energy +41.9 meV/atom above DFT's lowest, where the learned potential had +36.9 above its own lowest of these.
On the final k-mesh, 5×3×3, the largest force is 0.014 eV/Å.
The gap is 2.26 eV, and the smallest direct one 2.27 eV.
The valence top lies at U, and is 97% O p. Its inverse masses along x, y and z are 1.20, 0.47 and 0.02 per electron mass.
The conduction bottom lies at Z, and is 79% V d, 14% O p and 4% Ta d. Its inverse masses along x, y and z are 0.85, 0.02 and 0.02 per electron mass.
The relaxation and the bands in r²SCAN+rVV10 took 2044 s on 16 CPU cores (AMD EPYC).
In our DFT code, on that code's own k-mesh, r²SCAN without rVV10 gives a gap of 2.30 eV and the hybrid with 21.1% exact exchange 4.17 eV. That share is 1/ε∞, with ε∞ = 4.75 from r²SCAN's linear response for S10, since this one's own ε∞ wasn't calculated. Adding the shift gives 4.13 eV.

S39, an ordered state of polymorph S14, has 60 atoms in the cell that was calculated.
Its relaxation, from the learned potential's structure, with the volume in Å³/atom, the pressure in GPa, the largest force in eV/Å and the energy in meV/atom above the last step's:
12.268 +1.26 0.343 +0.81
12.345 +0.22 0.039 +0.01
12.360 -0.17 0.011 +0.01
12.353 -0.04 0.005 0.00
Relaxed:
Cm; a 16.946, b 5.617, c 15.573, α 90.0, β 90.0, γ 90.0
K 2a 0.500 0.000 0.996
K 2a 0.163 0.000 0.742
K 2a 0.162 0.000 0.503
K 2a 0.166 0.000 0.250
K 2a 0.333 0.500 0.995
K 2a 0.495 0.000 0.743
K 2a 0.495 0.000 0.503
K 2a 0.000 0.500 0.251
K 2a 0.167 0.000 0.996
K 2a 0.329 0.500 0.743
K 2a 0.329 0.500 0.503
K 2a 0.333 0.500 0.250
Ta 2a 0.332 0.000 0.378
Ta 2a 0.166 0.500 0.867
Ta 2a 0.500 0.500 0.123
Nb 2a 0.333 0.000 0.868
Nb 2a 0.167 0.500 0.123
Nb 2a 0.499 0.500 0.378
V 2a 0.480 0.500 0.624
V 2a 0.314 0.000 0.623
V 2a 0.147 0.500 0.622
Sb 2a 0.500 0.500 0.868
Sb 2a 0.333 0.000 0.123
Sb 2a 0.166 0.500 0.378
O 2a 0.333 0.000 0.996
O 4b 0.417 0.748 0.868
O 2a 0.004 0.000 0.740
O 4b 0.419 0.734 0.623
O 2a 0.001 0.000 0.506
O 4b 0.250 0.250 0.378
O 2a 0.334 0.000 0.251
O 4b 0.250 0.249 0.123
O 2a 0.167 0.500 0.996
O 4b 0.249 0.250 0.868
O 2a 0.335 0.000 0.741
O 4b 0.253 0.233 0.623
O 2a 0.336 0.000 0.505
O 4b 0.083 0.749 0.378
O 2a 0.166 0.500 0.251
O 4b 0.083 0.750 0.123
O 2a 0.000 0.000 0.995
O 4b 0.083 0.750 0.868
O 2a 0.169 0.500 0.740
O 4b 0.086 0.733 0.623
O 2a 0.171 0.500 0.506
O 4b 0.416 0.749 0.378
O 2a 0.000 0.000 0.250
O 4b 0.417 0.750 0.123
K has 12 O at 2.69–2.97 Å; Ta has 6 O at 1.98–2.01 Å; Nb has 6 O at 1.97–2.00 Å; V has 4 O at 1.67–1.88 Å; Sb has 6 O at 1.98–1.99 Å.
By those neighbours, the K polyhedra share corners and faces with one another and form a three-dimensional network; no two Ta share an anion; no two Nb share an anion; no two V share an anion; no two Sb share an anion. All the bonds between cations and anions together form a three-dimensional network.

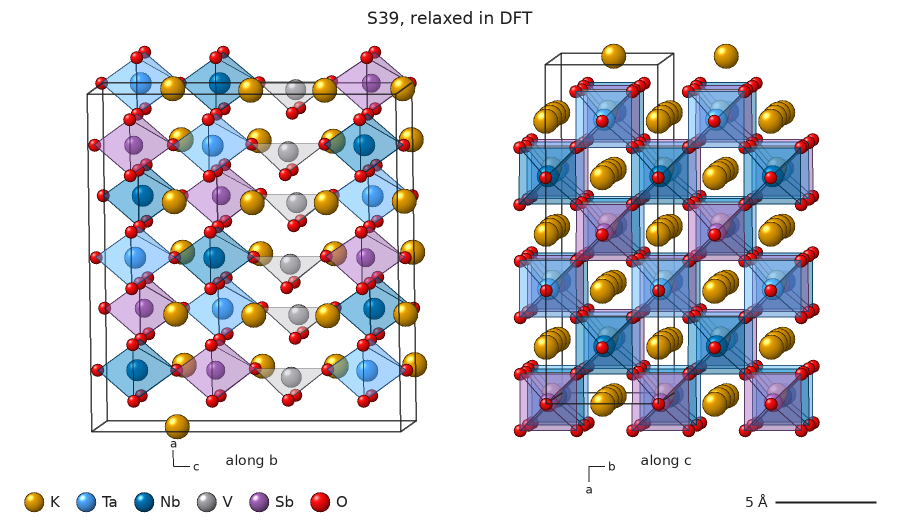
S39, relaxed in DFT, seen along b (left) and along c (right), with its conventional cell outlined. Polyhedra are drawn round Ta, Nb, V and Sb, and the bonds of K are left out.

Volume 12.35 Å³/atom. Energy +0.1 meV/atom above DFT's lowest, where the learned potential had +1.4 above its own lowest of these.
On the final k-mesh, 5×3×2, the largest force is 0.014 eV/Å.
The gap is 2.59 eV, and the smallest direct one 2.60 eV.
The valence top lies at k = (-0.200, 0.333, 0.000) in the calculated cell's axes, and is 100% O p. Its inverse masses along x, y and z are 0.52, 0.48 and 0.83 per electron mass.
The conduction bottom lies at k = (0.000, 0.000, 0.000) in the calculated cell's axes, and is 59% V d, 18% O p, 11% Nb d and 6% Ta d, 2-fold degenerate or nearly so. Its inverse masses along x, y and z, as a mean over those bands, are 0.43, 0.39 and 0.54 per electron mass.
The relaxation and the bands in r²SCAN+rVV10 took 17307 s on 16 CPU cores (Intel(R) Xeon(R) Processor @ 2.80GHz).
In our DFT code, on that code's own k-mesh, r²SCAN without rVV10 gives a gap of 2.58 eV and the hybrid with 21.1% exact exchange 4.33 eV. That share is 1/ε∞, with ε∞ = 4.75 from r²SCAN's linear response for S10, since this one's own ε∞ wasn't calculated. Adding the shift gives 4.34 eV.
The bands nearest the valence top, in eV from it:
Γ: -0.41 -0.40 -0.40 -0.39 -0.34 -0.34 -0.20 -0.19 2.59 2.59 2.76 2.96 2.98 3.09 3.11 3.15
C: -0.57 -0.57 -0.56 -0.56 -0.53 -0.38 -0.13 -0.13 2.61 2.65 2.89 2.94 3.00 3.04 3.06 3.11
C_2: -0.57 -0.57 -0.56 -0.56 -0.53 -0.38 -0.13 -0.13 2.61 2.65 2.89 2.94 3.00 3.04 3.06 3.11
Y_2: -0.56 -0.56 -0.43 -0.08 -0.07 -0.03 0.00 0.02 2.67 2.73 2.79 2.81 2.84 2.91 3.13 3.28
M_2: -0.45 -0.18 -0.16 -0.14 -0.10 -0.08 -0.07 -0.03 2.66 2.74 2.77 2.81 2.84 2.92 3.12 3.28
D: -0.65 -0.58 -0.44 -0.43 -0.26 -0.26 -0.21 -0.21 2.63 2.66 2.86 2.93 2.97 3.04 3.05 3.11
D_2: -0.65 -0.58 -0.44 -0.43 -0.26 -0.26 -0.21 -0.21 2.63 2.66 2.86 2.93 2.97 3.04 3.05 3.11
A: -0.42 -0.42 -0.42 -0.41 -0.29 -0.28 -0.26 -0.25 2.61 2.65 2.74 2.94 2.97 3.09 3.11 3.16
L_2: -0.87 -0.84 -0.37 -0.36 -0.33 -0.32 -0.18 -0.12 2.64 2.72 2.79 2.91 2.92 3.03 3.06 3.17
V_2: -0.61 -0.60 -0.60 -0.53 -0.53 -0.27 -0.26 -0.02 2.61 2.73 2.79 2.91 2.92 3.05 3.07 3.18
0.2 of the way from Γ to C: -0.49 -0.48 -0.45 -0.45 -0.43 -0.43 -0.11 -0.11 2.61 2.61 2.69 2.94 2.96 3.11 3.12 3.21
0.4 of the way from Γ to C: -0.70 -0.70 -0.51 -0.50 -0.49 -0.49 -0.04 -0.04 2.59 2.66 2.68 2.89 2.90 3.14 3.15 3.21
0.6 of the way from Γ to C: -0.83 -0.82 -0.53 -0.52 -0.52 -0.51 -0.01 -0.01 2.60 2.72 2.75 2.81 2.85 3.14 3.15 3.21
0.8 of the way from Γ to C: -0.70 -0.60 -0.54 -0.54 -0.54 -0.52 -0.05 -0.05 2.66 2.71 2.77 2.83 2.92 3.09 3.12 3.17
0.2 of the way from C_2 to Y_2: -0.59 -0.55 -0.47 -0.46 -0.37 -0.24 -0.23 -0.23 2.59 2.62 2.92 2.95 3.01 3.04 3.07 3.10
0.4 of the way from C_2 to Y_2: -0.61 -0.37 -0.37 -0.36 -0.32 -0.31 -0.21 -0.14 2.60 2.61 2.89 2.92 2.98 3.02 3.05 3.18
0.6 of the way from C_2 to Y_2: -0.54 -0.53 -0.52 -0.21 -0.20 -0.17 -0.09 -0.06 2.63 2.63 2.85 2.88 2.93 2.98 3.08 3.24
0.8 of the way from C_2 to Y_2: -0.57 -0.57 -0.46 -0.11 -0.10 -0.07 -0.02 0.00 2.66 2.69 2.80 2.83 2.87 2.93 3.12 3.27
0.2 of the way from Y_2 to Γ: -0.57 -0.56 -0.44 -0.10 -0.09 -0.05 -0.02 0.01 2.65 2.73 2.75 2.81 2.86 2.95 3.12 3.27
0.4 of the way from Y_2 to Γ: -0.57 -0.54 -0.46 -0.15 -0.14 -0.11 -0.06 -0.01 2.63 2.69 2.74 2.84 2.91 3.01 3.10 3.25
0.6 of the way from Y_2 to Γ: -0.56 -0.49 -0.41 -0.24 -0.22 -0.19 -0.13 -0.05 2.61 2.64 2.75 2.88 2.96 3.07 3.08 3.21
0.8 of the way from Y_2 to Γ: -0.49 -0.47 -0.35 -0.31 -0.30 -0.29 -0.23 -0.12 2.59 2.60 2.75 2.93 3.01 3.05 3.15 3.15
0.2 of the way from Γ to M_2: -0.47 -0.47 -0.35 -0.31 -0.30 -0.29 -0.23 -0.12 2.60 2.61 2.75 2.93 3.01 3.05 3.15 3.15
0.4 of the way from Γ to M_2: -0.47 -0.42 -0.39 -0.24 -0.21 -0.19 -0.16 -0.07 2.62 2.66 2.74 2.88 2.96 3.06 3.07 3.21
0.6 of the way from Γ to M_2: -0.52 -0.35 -0.29 -0.16 -0.14 -0.12 -0.11 -0.05 2.65 2.71 2.73 2.84 2.91 3.00 3.09 3.25
0.8 of the way from Γ to M_2: -0.47 -0.24 -0.21 -0.12 -0.10 -0.09 -0.08 -0.04 2.66 2.73 2.76 2.81 2.86 2.94 3.11 3.28
0.2 of the way from M_2 to D: -0.48 -0.19 -0.18 -0.17 -0.12 -0.11 -0.10 -0.06 2.65 2.70 2.80 2.83 2.86 2.93 3.10 3.27
0.4 of the way from M_2 to D: -0.55 -0.26 -0.25 -0.24 -0.20 -0.19 -0.17 -0.13 2.64 2.66 2.84 2.87 2.92 2.97 3.06 3.24
0.6 of the way from M_2 to D: -0.41 -0.39 -0.38 -0.36 -0.32 -0.30 -0.25 -0.21 2.62 2.63 2.88 2.91 2.97 3.00 3.04 3.18
0.8 of the way from M_2 to D: -0.49 -0.43 -0.34 -0.34 -0.33 -0.31 -0.30 -0.30 2.61 2.64 2.89 2.93 3.00 3.04 3.07 3.09
0.2 of the way from D_2 to A: -0.84 -0.76 -0.62 -0.61 -0.20 -0.20 -0.14 -0.14 2.66 2.71 2.76 2.82 2.90 3.09 3.11 3.17
0.4 of the way from D_2 to A: -0.88 -0.86 -0.82 -0.79 -0.17 -0.17 -0.12 -0.11 2.60 2.72 2.73 2.81 2.85 3.14 3.15 3.20
0.6 of the way from D_2 to A: -0.72 -0.69 -0.68 -0.66 -0.19 -0.18 -0.13 -0.13 2.59 2.67 2.69 2.88 2.88 3.14 3.15 3.21
0.8 of the way from D_2 to A: -0.53 -0.52 -0.49 -0.48 -0.24 -0.23 -0.19 -0.19 2.63 2.65 2.68 2.92 2.94 3.11 3.12 3.18
0.2 of the way from A to Γ: -0.42 -0.42 -0.41 -0.39 -0.31 -0.30 -0.24 -0.24 2.61 2.64 2.74 2.94 2.97 3.09 3.11 3.16
0.4 of the way from A to Γ: -0.42 -0.42 -0.38 -0.37 -0.34 -0.33 -0.23 -0.22 2.60 2.62 2.75 2.95 2.97 3.09 3.11 3.15
0.6 of the way from A to Γ: -0.42 -0.42 -0.36 -0.36 -0.36 -0.35 -0.21 -0.20 2.60 2.61 2.75 2.96 2.98 3.09 3.11 3.15
0.8 of the way from A to Γ: -0.42 -0.41 -0.38 -0.38 -0.35 -0.34 -0.21 -0.20 2.59 2.60 2.76 2.96 2.98 3.09 3.11 3.15
0.2 of the way from L_2 to Γ: -0.80 -0.76 -0.56 -0.51 -0.27 -0.22 -0.17 -0.10 2.65 2.70 2.74 2.84 2.94 3.06 3.13 3.17
0.4 of the way from L_2 to Γ: -0.70 -0.68 -0.67 -0.62 -0.29 -0.27 -0.10 -0.06 2.61 2.66 2.72 2.84 2.91 3.13 3.15 3.19
0.6 of the way from L_2 to Γ: -0.58 -0.55 -0.53 -0.49 -0.38 -0.32 -0.12 -0.03 2.61 2.63 2.70 2.85 2.95 3.10 3.17 3.19
0.8 of the way from L_2 to Γ: -0.51 -0.46 -0.44 -0.41 -0.40 -0.37 -0.16 -0.09 2.60 2.62 2.70 2.93 2.98 3.08 3.14 3.19
0.2 of the way from Γ to V_2: -0.49 -0.48 -0.45 -0.40 -0.39 -0.39 -0.16 -0.09 2.60 2.62 2.70 2.93 2.98 3.08 3.14 3.19
0.4 of the way from Γ to V_2: -0.55 -0.54 -0.52 -0.51 -0.44 -0.43 -0.10 -0.01 2.62 2.62 2.70 2.85 2.96 3.10 3.17 3.19
0.6 of the way from Γ to V_2: -0.67 -0.66 -0.53 -0.53 -0.50 -0.48 -0.06 -0.02 2.62 2.66 2.73 2.84 2.91 3.13 3.15 3.19
0.8 of the way from Γ to V_2: -0.70 -0.55 -0.54 -0.53 -0.53 -0.48 -0.10 -0.03 2.63 2.71 2.74 2.85 2.95 3.06 3.14 3.17
The density of states per eV and atom, smeared by 0.1 eV, against the energy in eV from the valence top. An orbital's share counts only what lies in the atoms' spheres. Energies with no states are left out. Columns: total, O p, K s, K d, V d, Nb d, Sb p, Ta d.
-6.0: 0.02 0.01 0.00 0.00 0.00 0.00 0.00 0.00
-5.8: 0.29 0.16 0.00 0.00 0.00 0.02 0.03 0.02
-5.6: 0.48 0.26 0.00 0.00 0.01 0.03 0.05 0.03
-5.4: 0.39 0.21 0.00 0.00 0.01 0.01 0.05 0.02
-5.2: 0.26 0.14 0.00 0.00 0.00 0.01 0.04 0.01
-5.0: 0.15 0.08 0.00 0.00 0.01 0.00 0.01 0.01
-4.8: 0.29 0.16 0.00 0.00 0.04 0.01 0.00 0.01
-4.6: 0.24 0.13 0.00 0.00 0.04 0.01 0.00 0.01
-4.4: 0.44 0.24 0.00 0.00 0.03 0.02 0.01 0.02
-4.2: 0.46 0.24 0.01 0.00 0.04 0.02 0.01 0.02
-4.0: 0.55 0.29 0.01 0.00 0.04 0.02 0.01 0.02
-3.8: 0.69 0.36 0.01 0.00 0.04 0.02 0.00 0.03
-3.6: 0.67 0.35 0.01 0.00 0.04 0.02 0.00 0.03
-3.4: 0.79 0.43 0.01 0.00 0.05 0.02 0.01 0.03
-3.2: 0.80 0.44 0.01 0.01 0.04 0.02 0.01 0.03
-3.0: 0.72 0.40 0.00 0.01 0.03 0.02 0.00 0.03
-2.8: 0.81 0.46 0.01 0.01 0.03 0.03 0.00 0.03
-2.6: 0.74 0.44 0.00 0.01 0.02 0.02 0.00 0.02
-2.4: 0.58 0.36 0.00 0.00 0.01 0.01 0.00 0.01
-2.2: 0.57 0.37 0.00 0.00 0.01 0.01 0.00 0.01
-2.0: 0.45 0.30 0.00 0.00 0.01 0.00 0.00 0.00
-1.8: 0.59 0.39 0.00 0.01 0.01 0.00 0.00 0.00
-1.6: 0.81 0.55 0.00 0.01 0.01 0.00 0.00 0.00
-1.4: 0.94 0.65 0.00 0.01 0.01 0.00 0.00 0.01
-1.2: 1.13 0.80 0.00 0.01 0.01 0.00 0.00 0.00
-1.0: 1.18 0.87 0.00 0.01 0.01 0.00 0.00 0.00
-0.8: 0.76 0.57 0.00 0.01 0.00 0.00 0.00 0.00
-0.6: 0.65 0.49 0.00 0.00 0.00 0.00 0.00 0.00
-0.4: 0.44 0.34 0.00 0.00 0.00 0.00 0.00 0.00
-0.2: 0.42 0.33 0.00 0.00 0.00 0.00 0.00 0.00
0.0: 0.17 0.14 0.00 0.00 0.00 0.00 0.00 0.00
0.2: 0.01 0.01 0.00 0.00 0.00 0.00 0.00 0.00
2.4: 0.02 0.00 0.00 0.00 0.01 0.00 0.00 0.00
2.6: 0.28 0.05 0.00 0.00 0.15 0.02 0.00 0.01
2.8: 0.36 0.06 0.00 0.00 0.21 0.01 0.00 0.01
3.0: 0.42 0.07 0.00 0.00 0.26 0.01 0.00 0.01
3.2: 0.42 0.07 0.00 0.00 0.25 0.03 0.00 0.01
3.4: 0.23 0.03 0.00 0.00 0.05 0.07 0.00 0.03
3.6: 0.34 0.05 0.00 0.00 0.02 0.13 0.00 0.05
3.8: 0.23 0.04 0.00 0.00 0.03 0.09 0.00 0.03
4.0: 0.31 0.06 0.00 0.00 0.03 0.12 0.00 0.03
4.2: 0.46 0.09 0.00 0.00 0.04 0.18 0.00 0.02
4.4: 0.32 0.08 0.00 0.00 0.05 0.08 0.00 0.01
4.6: 0.22 0.05 0.00 0.00 0.06 0.02 0.00 0.01
4.8: 0.14 0.03 0.00 0.00 0.04 0.01 0.00 0.01
5.0: 0.25 0.05 0.00 0.00 0.03 0.02 0.00 0.09
5.2: 0.74 0.14 0.00 0.01 0.04 0.07 0.00 0.34
5.4: 0.61 0.12 0.00 0.00 0.04 0.07 0.00 0.26
5.6: 0.14 0.03 0.00 0.00 0.04 0.01 0.00 0.04
5.8: 0.12 0.03 0.00 0.00 0.05 0.01 0.00 0.01
6.0: 0.11 0.02 0.00 0.00 0.05 0.01 0.00 0.01
6.2: 0.14 0.03 0.00 0.00 0.07 0.01 0.00 0.01
6.4: 0.08 0.02 0.00 0.00 0.04 0.00 0.00 0.00
6.6: 0.04 0.01 0.00 0.00 0.02 0.00 0.00 0.00
6.8: 0.02 0.01 0.00 0.00 0.01 0.00 0.00 0.00
7.0: 0.01 0.00 0.00 0.00 0.00 0.00 0.00 0.00
7.2: 0.07 0.01 0.00 0.00 0.00 0.03 0.01 0.01
7.4: 0.14 0.01 0.00 0.00 0.00 0.05 0.02 0.03
7.6: 0.15 0.02 0.00 0.00 0.00 0.06 0.02 0.02
7.8: 0.16 0.02 0.00 0.00 0.00 0.07 0.01 0.02
8.0: 0.16 0.02 0.00 0.00 0.00 0.06 0.01 0.02
8.2: 0.17 0.03 0.01 0.00 0.00 0.06 0.02 0.01
8.4: 0.12 0.02 0.01 0.00 0.00 0.03 0.01 0.01
8.6: 0.10 0.01 0.03 0.01 0.00 0.01 0.01 0.01
8.8: 0.12 0.01 0.02 0.02 0.00 0.00 0.01 0.01
9.0: 0.26 0.03 0.04 0.05 0.00 0.01 0.02 0.02
9.2: 0.35 0.04 0.03 0.07 0.00 0.01 0.03 0.03
9.4: 0.29 0.03 0.03 0.06 0.00 0.01 0.02 0.02
9.6: 0.41 0.05 0.04 0.10 0.00 0.01 0.03 0.02
9.8: 0.52 0.06 0.05 0.16 0.00 0.02 0.03 0.02
10.0: 0.54 0.07 0.07 0.16 0.00 0.02 0.02 0.02
10.2: 0.59 0.07 0.07 0.21 0.00 0.02 0.02 0.02
10.4: 0.64 0.07 0.06 0.25 0.00 0.01 0.01 0.01
10.6: 0.64 0.06 0.05 0.27 0.00 0.01 0.01 0.02
10.8: 0.78 0.08 0.05 0.33 0.00 0.02 0.01 0.04
11.0: 0.78 0.09 0.04 0.31 0.00 0.02 0.01 0.06
11.2: 0.68 0.08 0.02 0.30 0.00 0.02 0.01 0.05
11.4: 0.84 0.09 0.02 0.42 0.00 0.01 0.02 0.04
11.6: 1.03 0.10 0.02 0.58 0.00 0.01 0.02 0.04
11.8: 1.00 0.10 0.02 0.58 0.00 0.01 0.01 0.03
12.0: 0.89 0.09 0.04 0.52 0.00 0.01 0.01 0.02
12.2: 0.75 0.07 0.04 0.45 0.00 0.01 0.02 0.01
12.4: 0.62 0.06 0.04 0.37 0.00 0.00 0.01 0.01
12.6: 0.50 0.05 0.06 0.27 0.00 0.00 0.02 0.01
12.8: 0.47 0.05 0.07 0.24 0.00 0.00 0.03 0.01

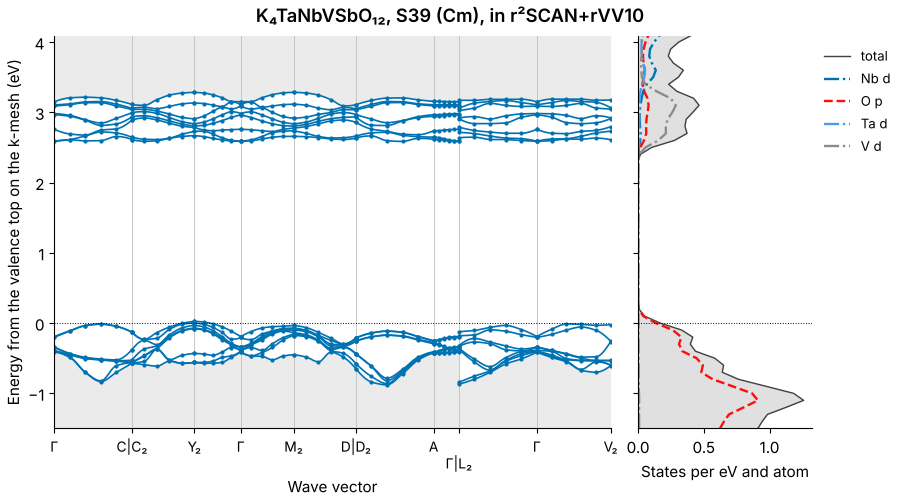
Bands and density of states of S39, in its cell of 60 atoms. The gap is 2.59 eV on the k-mesh, which misses an edge, and 2.56 eV along this path. On the mesh the valence top has most weight on O p, and the conduction bottom on V d. Dots are calculated levels and lines join them in order of energy; only 16 bands round the valence top were kept, and any others lie in the grey areas.

S723, an ordered state, has 40 atoms in the cell that was calculated.
Its relaxation, from the learned potential's structure, with the volume in Å³/atom, the pressure in GPa, the largest force in eV/Å and the energy in meV/atom above the last step's:
13.351 +1.02 0.455 +0.97
13.403 +0.04 0.101 -0.01
13.403 -0.02 0.033 0.00
Relaxed:
P1; a 5.607, b 5.622, c 17.018, α 90.2, β 92.0, γ 90.2
K 0.984 0.986 0.881
K 0.007 0.993 0.116
K 0.021 0.988 0.350
K 0.005 0.920 0.625
K 0.081 0.477 0.498
K 0.481 0.489 0.881
K 0.508 0.494 0.116
K 0.543 0.501 0.354
Ta 0.474 0.972 0.765
Ta 0.495 0.992 0.998
Nb 0.023 0.492 0.239
Nb 0.969 0.468 0.768
V 0.596 0.341 0.606
V 0.526 0.990 0.459
Sb 0.996 0.493 0.000
Sb 0.519 0.995 0.231
O 0.247 0.744 0.999
O 0.272 0.749 0.234
O 0.249 0.936 0.486
O 0.216 0.751 0.755
O 0.994 0.505 0.882
O 0.004 0.493 0.114
O 0.039 0.489 0.346
O 0.872 0.433 0.643
O 0.744 0.744 0.996
O 0.766 0.748 0.236
O 0.711 0.778 0.486
O 0.724 0.749 0.761
O 0.744 0.241 0.994
O 0.766 0.243 0.235
O 0.625 0.269 0.502
O 0.722 0.247 0.778
O 0.474 0.983 0.879
O 0.511 0.995 0.114
O 0.524 0.012 0.355
O 0.507 0.077 0.649
O 0.246 0.241 0.997
O 0.272 0.242 0.232
O 0.394 0.542 0.614
O 0.215 0.245 0.762
K has 6 to 12 O at 2.59–3.16 Å (uncounted ones from 3.16); Ta has 6 O at 1.89–2.12 Å; Nb has 6 O at 1.82–2.18 Å; V has 4 O at 1.61–1.83 Å; Sb has 6 O at 1.94–2.12 Å.
By those neighbours, the K polyhedra share corners, edges and faces with one another and form a three-dimensional network; the Ta polyhedra share corners with one another and form isolated groups; no two Nb share an anion; the V polyhedra share corners with one another and form isolated groups; no two Sb share an anion. All the bonds between cations and anions together form a three-dimensional network.

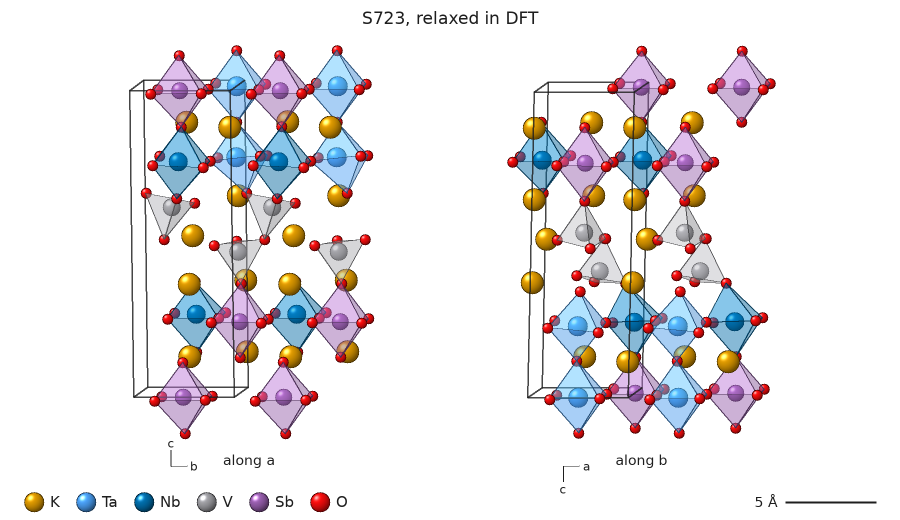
S723, relaxed in DFT, seen along a (left) and along b (right), with its conventional cell outlined. Polyhedra are drawn round Ta, Nb, V and Sb, and the bonds of K are left out.

Volume 13.40 Å³/atom. Energy +21.7 meV/atom above DFT's lowest, where the learned potential had +13.9 above its own lowest of these.
On the final k-mesh, 4×4×2, the largest force is 0.035 eV/Å.
The gap is 2.51 eV, and direct.
The valence top lies at k = (0.000, 0.000, 0.500) in the calculated cell's axes, and is 99% O p. Its inverse masses along x, y and z are 0.85, 0.79 and 0.00 per electron mass.
The conduction bottom lies at k = (0.000, 0.000, 0.500) in the calculated cell's axes, and is 72% V d, 14% O p, 5% Nb d and 5% Ta d. Its inverse masses along x, y and z are 0.22, 0.32 and 0.04 per electron mass.
The relaxation and the bands in r²SCAN+rVV10 took 2119 s on 16 CPU cores (AMD EPYC).
In our DFT code, on that code's own k-mesh, r²SCAN without rVV10 gives a gap of 2.52 eV and the hybrid with 21.1% exact exchange 4.33 eV. That share is 1/ε∞, with ε∞ = 4.75 from r²SCAN's linear response for S10, since this one's own ε∞ wasn't calculated. Adding the shift gives 4.31 eV.
The density of states per eV and atom, smeared by 0.1 eV, against the energy in eV from the valence top. An orbital's share counts only what lies in the atoms' spheres. Energies with no states are left out. Columns: total, O p, K d, V d, Nb d, Ta d.
-8.0: 0.02 0.01 0.00 0.00 0.00 0.00
-6.2: 0.07 0.04 0.00 0.00 0.00 0.01
-6.0: 0.23 0.13 0.00 0.00 0.01 0.02
-5.8: 0.21 0.11 0.00 0.01 0.00 0.02
-5.6: 0.26 0.14 0.00 0.00 0.02 0.02
-5.4: 0.41 0.22 0.00 0.00 0.03 0.01
-5.2: 0.31 0.17 0.00 0.01 0.02 0.02
-5.0: 0.38 0.21 0.00 0.05 0.01 0.02
-4.8: 0.28 0.16 0.00 0.02 0.00 0.02
-4.6: 0.32 0.17 0.00 0.02 0.00 0.01
-4.4: 0.59 0.30 0.00 0.07 0.01 0.01
-4.2: 0.59 0.31 0.00 0.05 0.02 0.03
-4.0: 0.53 0.28 0.00 0.04 0.02 0.02
-3.8: 0.60 0.32 0.00 0.05 0.02 0.02
-3.6: 0.73 0.39 0.00 0.05 0.02 0.03
-3.4: 0.81 0.44 0.00 0.04 0.04 0.03
-3.2: 0.84 0.47 0.01 0.04 0.05 0.03
-3.0: 0.71 0.41 0.00 0.03 0.03 0.02
-2.8: 0.64 0.39 0.00 0.02 0.02 0.02
-2.6: 0.72 0.45 0.00 0.02 0.01 0.01
-2.4: 0.73 0.46 0.01 0.01 0.01 0.01
-2.2: 0.60 0.39 0.00 0.01 0.01 0.01
-2.0: 0.77 0.51 0.01 0.01 0.01 0.01
-1.8: 0.93 0.63 0.01 0.01 0.01 0.01
-1.6: 0.77 0.53 0.01 0.00 0.00 0.01
-1.4: 0.99 0.71 0.01 0.00 0.00 0.01
-1.2: 1.15 0.83 0.01 0.00 0.00 0.01
-1.0: 0.77 0.57 0.01 0.00 0.00 0.00
-0.8: 0.63 0.47 0.00 0.00 0.00 0.00
-0.6: 0.39 0.30 0.00 0.00 0.00 0.00
-0.4: 0.40 0.31 0.00 0.00 0.00 0.00
-0.2: 0.14 0.11 0.00 0.00 0.00 0.00
0.0: 0.02 0.02 0.00 0.00 0.00 0.00
2.4: 0.03 0.00 0.00 0.02 0.00 0.00
2.6: 0.22 0.03 0.00 0.14 0.01 0.01
2.8: 0.33 0.05 0.00 0.21 0.01 0.01
3.0: 0.20 0.03 0.00 0.11 0.01 0.00
3.2: 0.10 0.02 0.00 0.03 0.02 0.01
3.4: 0.42 0.07 0.00 0.14 0.07 0.03
3.6: 0.35 0.06 0.00 0.08 0.09 0.03
3.8: 0.26 0.04 0.00 0.03 0.10 0.02
4.0: 0.29 0.05 0.00 0.04 0.11 0.02
4.2: 0.49 0.09 0.00 0.07 0.15 0.05
4.4: 0.54 0.10 0.00 0.06 0.15 0.08
4.6: 0.56 0.12 0.00 0.12 0.07 0.12
4.8: 0.57 0.12 0.01 0.13 0.05 0.14
5.0: 0.44 0.10 0.00 0.13 0.03 0.08
5.2: 0.36 0.09 0.00 0.11 0.01 0.05
5.4: 0.16 0.04 0.00 0.03 0.00 0.05
5.6: 0.26 0.06 0.00 0.03 0.01 0.11
5.8: 0.30 0.06 0.00 0.02 0.03 0.14
6.0: 0.10 0.02 0.00 0.00 0.01 0.04
6.2: 0.05 0.01 0.00 0.00 0.00 0.00
6.4: 0.05 0.01 0.00 0.00 0.00 0.01
6.6: 0.03 0.00 0.00 0.00 0.00 0.00
6.8: 0.05 0.00 0.00 0.00 0.01 0.00
7.0: 0.11 0.01 0.01 0.00 0.02 0.01
7.2: 0.13 0.01 0.01 0.00 0.03 0.01
7.4: 0.19 0.02 0.01 0.00 0.06 0.01
7.6: 0.18 0.02 0.01 0.00 0.05 0.01
7.8: 0.31 0.03 0.03 0.00 0.05 0.05
8.0: 0.28 0.02 0.05 0.01 0.02 0.03
8.2: 0.35 0.03 0.07 0.01 0.03 0.02
8.4: 0.36 0.04 0.07 0.01 0.03 0.02
8.6: 0.33 0.04 0.07 0.00 0.02 0.02
8.8: 0.30 0.03 0.08 0.00 0.01 0.01
9.0: 0.33 0.03 0.09 0.00 0.01 0.01
9.2: 0.44 0.04 0.13 0.00 0.01 0.01
9.4: 0.41 0.04 0.13 0.00 0.01 0.01

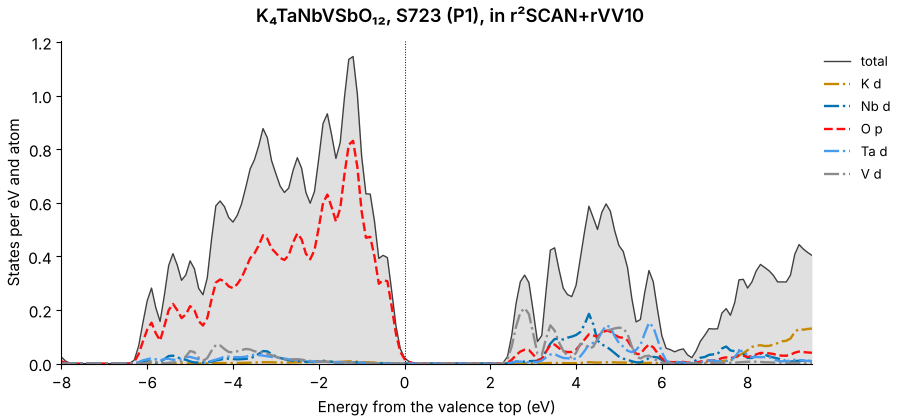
Density of states of S723, smeared by 0.1 eV. The gap on the k-mesh is 2.51 eV. The valence top has most weight on O p, and the conduction bottom on V d. No bands along a path were calculated for this cell of 40 atoms.
